# The electronic structure of Tl2GaRhF6, state by state

The nominal charges in Tl2GaRhF6 are Tl +1, Ga +1, Rh +3 and F -1. A search with a learned interatomic potential found its low states, of which a few were chosen to stand for the rest. The states were relaxed in DFT (VASP 6.6.1, r²SCAN+rVV10, PAW, a cutoff of 600 eV, no spin-orbit coupling and no U), keeping their symmetry. They were picked by the potential's energies, as the lowest states of the close polymorphs and of some unlike ones, so some low states are left out. The relaxations used a coarser k-mesh than the final energies and bands. Spins started parallel, so other magnetic orders weren't tried here. A structure is given by its space group, its conventional cell in Å and degrees, and one atom of each site, with its Wyckoff position and fractional coordinates. Wave vectors and meshes refer to the primitive cell that was calculated, which isn't always the one printed. An atom's neighbours are those within 1.2 times the distance of its nearest, with each distance scaled by the two atoms' covalent radii, and any within the sum of those radii.

S1, an ordered state, has 40 atoms in the cell that was calculated.
Its relaxation, from the learned potential's structure, with the volume in Å³/atom, the pressure in GPa, the largest force in eV/Å and the energy in meV/atom above the last step's:
15.470 +0.76 0.262 +1.23
15.162 +1.82 0.271 +2.17
15.458 -0.06 0.051 +0.04
15.461 0.00 0.032 0.00
Relaxed:
P-1; a 5.553, b 10.394, c 11.184, α 104.8, β 95.7, γ 93.6
Tl 2i 0.541 0.932 0.197
Tl 2i 0.968 0.316 0.845
Tl 2i 0.505 0.270 0.237
Tl 2i 0.547 0.250 0.586
Ga 1g 0.000 0.500 0.500
Ga 1b 0.000 0.000 0.500
Ga 1a 0.000 0.000 0.000
Ga 1e 0.500 0.500 0.000
Rh 2i 0.117 0.186 0.315
Rh 2i 0.068 0.673 0.816
F 2i 0.170 0.342 0.471
F 2i 0.824 0.110 0.410
F 2i 0.031 0.013 0.175
F 2i 0.101 0.148 0.635
F 2i 0.299 0.598 0.540
F 2i 0.721 0.961 0.575
F 2i 0.137 0.832 0.972
F 2i 0.200 0.550 0.937
F 2i 0.998 0.501 0.673
F 2i 0.677 0.578 0.894
F 2i 0.307 0.088 0.019
F 2i 0.551 0.663 0.126
Tl has 3 to 9 F at 2.53–3.12 Å (uncounted ones from 3.20); Ga has 6 F at 1.85–1.95 Å; Rh has 3 or 4 F at 2.03–2.35 Å; Tl–Rh contacts of 2.57–2.59 Å; Rh–Rh contacts of 2.52 Å.
By those neighbours, the Tl polyhedra share corners and edges with one another and form a three-dimensional network; no two Ga share an anion; no two Rh share an anion. All the bonds between cations and anions together form a three-dimensional network.

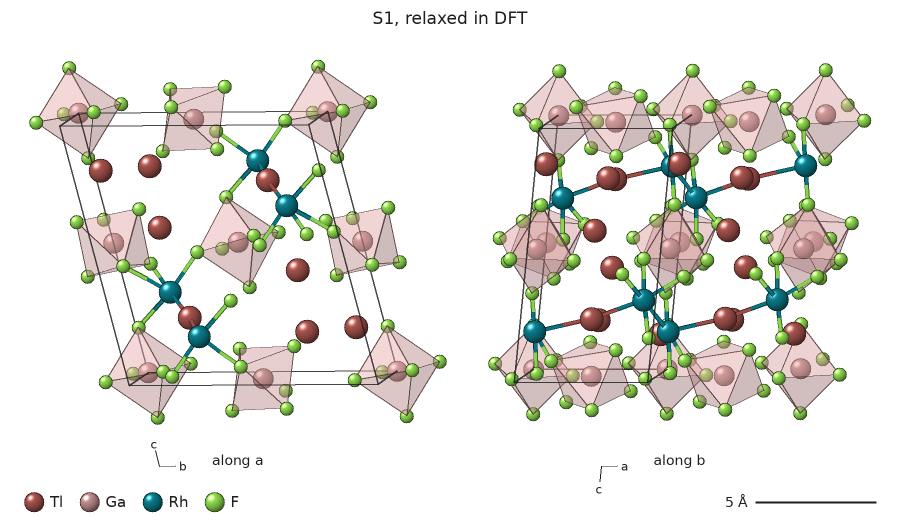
S1, relaxed in DFT, seen along a (left) and along b (right), with its conventional cell outlined. Polyhedra are drawn round Ga, and the bonds of Tl are left out.

Volume 15.46 Å³/atom. Energy 0.0 meV/atom above DFT's lowest, where the learned potential had 0.0 above its own lowest of these.
On the final k-mesh, 4×3×2, the largest force is 0.041 eV/Å.
The gap is 0.93 eV, and the smallest direct one 0.94 eV.
The valence top lies at k = (0.000, 0.000, 0.000) in the calculated cell's axes, and is 92% Rh d and 7% F p. Its inverse masses along x, y and z are 0.00, 0.05 and 0.08 per electron mass.
On the k-mesh the conduction bottom lies at k = (0.500, 0.333, 0.500) in the calculated cell's axes, and is 79% Rh d, 7% F p and 4% Tl s. Its inverse masses along x, y and z are 0.83, 0.53 and 0.48 per electron mass.
The relaxation and the bands in r²SCAN+rVV10 took 7522 s on 16 CPU cores (AMD EPYC).
In our DFT code, on that code's own k-mesh, r²SCAN without rVV10 gives a gap of 1.04 eV and the hybrid with 23.3% exact exchange 3.08 eV. That share is 1/ε∞, with ε∞ = 4.29 from r²SCAN's linear response for this state. Adding the shift gives 2.97 eV.
The bands nearest the valence top, in eV from it:
Γ: -0.90 -0.88 -0.74 -0.71 -0.07 -0.07 -0.04 0.00 1.12 1.47 1.77 1.89 2.95 2.96 3.21 3.35
X: -0.90 -0.88 -0.73 -0.72 -0.07 -0.07 -0.03 -0.02 1.31 1.32 1.82 1.84 2.48 2.90 3.24 3.30
Y: -1.08 -1.03 -0.63 -0.60 -0.20 -0.18 -0.05 0.00 1.01 1.12 1.74 1.94 2.29 2.29 2.89 3.06
Z: -0.90 -0.88 -0.73 -0.72 -0.07 -0.06 -0.03 -0.02 1.27 1.31 1.84 1.84 2.67 2.99 3.18 3.25
R_2: -1.08 -1.03 -0.63 -0.60 -0.18 -0.17 -0.06 -0.01 0.91 1.11 1.76 1.95 2.09 2.56 2.85 3.17
T_2: -1.06 -1.06 -0.61 -0.61 -0.20 -0.17 -0.03 -0.02 1.03 1.06 1.84 1.86 2.47 2.54 2.63 2.65
U_2: -0.90 -0.89 -0.73 -0.72 -0.08 -0.06 -0.04 0.00 1.21 1.47 1.72 1.95 2.30 2.88 3.04 3.23
V_2: -1.06 -1.05 -0.61 -0.61 -0.19 -0.17 -0.04 -0.03 1.03 1.04 1.80 1.87 2.29 2.58 2.78 2.92
0.2 of the way from Γ to X: -0.90 -0.88 -0.74 -0.71 -0.07 -0.07 -0.04 0.00 1.13 1.47 1.77 1.89 2.84 3.00 3.24 3.34
0.4 of the way from Γ to X: -0.90 -0.88 -0.74 -0.71 -0.07 -0.07 -0.04 -0.01 1.16 1.45 1.78 1.88 2.70 2.99 3.24 3.34
0.6 of the way from Γ to X: -0.90 -0.88 -0.73 -0.72 -0.07 -0.07 -0.03 -0.01 1.20 1.42 1.79 1.87 2.58 2.96 3.22 3.33
0.8 of the way from Γ to X: -0.90 -0.88 -0.73 -0.72 -0.07 -0.07 -0.03 -0.02 1.25 1.37 1.81 1.85 2.50 2.92 3.23 3.31
0.2 of the way from Y to Γ: -1.07 -1.02 -0.64 -0.60 -0.17 -0.16 -0.05 0.00 1.02 1.14 1.74 1.92 2.21 2.49 2.89 3.10
0.4 of the way from Y to Γ: -1.04 -1.00 -0.66 -0.62 -0.12 -0.12 -0.05 0.00 1.05 1.20 1.75 1.90 2.28 2.69 2.94 3.18
0.6 of the way from Y to Γ: -0.99 -0.95 -0.69 -0.66 -0.09 -0.09 -0.04 0.00 1.09 1.31 1.76 1.89 2.51 2.86 3.03 3.27
0.8 of the way from Y to Γ: -0.93 -0.90 -0.72 -0.69 -0.07 -0.07 -0.04 0.00 1.12 1.42 1.77 1.89 2.79 2.97 3.16 3.31
0.2 of the way from Γ to Z: -0.90 -0.88 -0.74 -0.71 -0.07 -0.07 -0.04 0.00 1.13 1.46 1.77 1.89 2.92 2.96 3.22 3.34
0.4 of the way from Γ to Z: -0.90 -0.88 -0.74 -0.71 -0.07 -0.07 -0.04 0.00 1.15 1.44 1.78 1.88 2.83 2.97 3.21 3.32
0.6 of the way from Γ to Z: -0.90 -0.88 -0.73 -0.72 -0.07 -0.06 -0.03 -0.01 1.19 1.40 1.80 1.87 2.75 2.98 3.19 3.30
0.8 of the way from Γ to Z: -0.90 -0.88 -0.73 -0.72 -0.07 -0.06 -0.03 -0.01 1.23 1.35 1.82 1.86 2.69 2.99 3.18 3.27
0.2 of the way from R_2 to Γ: -1.07 -1.02 -0.64 -0.61 -0.17 -0.15 -0.06 0.00 0.98 1.10 1.76 1.94 2.18 2.53 2.81 3.14
0.4 of the way from R_2 to Γ: -1.04 -0.99 -0.66 -0.63 -0.14 -0.11 -0.05 0.00 1.08 1.17 1.76 1.90 2.35 2.58 2.77 3.11
0.6 of the way from R_2 to Γ: -0.98 -0.95 -0.69 -0.66 -0.10 -0.08 -0.04 0.00 1.11 1.31 1.77 1.89 2.48 2.84 2.86 3.20
0.8 of the way from R_2 to Γ: -0.93 -0.90 -0.72 -0.69 -0.07 -0.07 -0.04 0.00 1.12 1.42 1.77 1.89 2.71 2.98 3.13 3.32
0.2 of the way from Γ to T_2: -0.93 -0.90 -0.72 -0.69 -0.07 -0.07 -0.04 0.00 1.12 1.42 1.77 1.89 2.78 2.95 3.17 3.38
0.4 of the way from Γ to T_2: -0.98 -0.95 -0.69 -0.66 -0.09 -0.09 -0.04 -0.01 1.10 1.30 1.79 1.89 2.53 2.82 3.03 3.21
0.6 of the way from Γ to T_2: -1.03 -1.01 -0.65 -0.63 -0.13 -0.11 -0.04 -0.01 1.05 1.20 1.80 1.88 2.37 2.67 2.82 3.02
0.8 of the way from Γ to T_2: -1.05 -1.04 -0.62 -0.62 -0.18 -0.15 -0.04 -0.02 1.02 1.12 1.83 1.87 2.38 2.57 2.69 2.80
0.2 of the way from U_2 to Γ: -0.90 -0.89 -0.73 -0.72 -0.07 -0.06 -0.04 0.00 1.21 1.47 1.72 1.95 2.34 2.90 3.04 3.24
0.4 of the way from U_2 to Γ: -0.90 -0.88 -0.74 -0.71 -0.07 -0.06 -0.04 0.00 1.18 1.47 1.74 1.94 2.45 2.96 3.05 3.28
0.6 of the way from U_2 to Γ: -0.90 -0.88 -0.74 -0.71 -0.07 -0.06 -0.04 0.00 1.15 1.47 1.75 1.92 2.62 3.02 3.09 3.33
0.8 of the way from U_2 to Γ: -0.90 -0.88 -0.74 -0.71 -0.07 -0.07 -0.04 0.00 1.13 1.47 1.76 1.90 2.81 3.02 3.18 3.34
0.2 of the way from Γ to V_2: -0.93 -0.90 -0.72 -0.69 -0.07 -0.07 -0.04 0.00 1.12 1.42 1.77 1.90 2.82 2.87 3.21 3.34
0.4 of the way from Γ to V_2: -0.99 -0.95 -0.69 -0.66 -0.09 -0.08 -0.04 -0.01 1.12 1.29 1.76 1.91 2.57 2.75 3.10 3.11
0.6 of the way from Γ to V_2: -1.03 -1.01 -0.65 -0.63 -0.13 -0.12 -0.04 -0.02 1.08 1.16 1.76 1.91 2.39 2.69 2.84 3.00
0.8 of the way from Γ to V_2: -1.05 -1.04 -0.62 -0.62 -0.17 -0.15 -0.04 -0.03 1.04 1.07 1.78 1.89 2.32 2.62 2.77 2.94
The density of states per eV and atom, smeared by 0.1 eV, against the energy in eV from the valence top. An orbital's share counts only what lies in the atoms' spheres. Energies with no states are left out. Columns: total, F p, Ga s, Rh d, Tl s, Tl p.
-8.0: 0.10 0.06 0.01 0.00 0.00 0.00
-7.8: 0.17 0.11 0.00 0.01 0.00 0.00
-7.6: 0.16 0.10 0.00 0.01 0.00 0.00
-7.4: 0.47 0.29 0.00 0.02 0.02 0.00
-7.2: 0.50 0.28 0.00 0.01 0.05 0.00
-7.0: 0.65 0.36 0.00 0.01 0.06 0.00
-6.8: 0.67 0.38 0.00 0.02 0.06 0.00
-6.6: 0.80 0.48 0.00 0.02 0.06 0.00
-6.4: 0.86 0.53 0.00 0.02 0.05 0.00
-6.2: 0.85 0.54 0.00 0.02 0.04 0.00
-6.0: 0.81 0.53 0.00 0.02 0.03 0.00
-5.8: 0.87 0.59 0.00 0.02 0.03 0.00
-5.6: 0.90 0.63 0.00 0.02 0.02 0.01
-5.4: 0.82 0.59 0.00 0.02 0.02 0.01
-5.2: 1.04 0.76 0.00 0.02 0.02 0.01
-5.0: 1.24 0.91 0.00 0.03 0.02 0.01
-4.8: 1.30 0.99 0.00 0.02 0.02 0.01
-4.6: 1.22 0.94 0.00 0.01 0.01 0.01
-4.4: 1.26 0.99 0.00 0.01 0.01 0.01
-4.2: 1.29 1.03 0.00 0.01 0.01 0.00
-4.0: 0.72 0.58 0.00 0.00 0.01 0.00
-3.8: 0.40 0.31 0.00 0.00 0.02 0.00
-3.6: 0.31 0.19 0.00 0.01 0.05 0.00
-3.4: 0.21 0.11 0.00 0.01 0.05 0.00
-3.2: 0.23 0.11 0.00 0.01 0.06 0.00
-3.0: 0.14 0.07 0.00 0.00 0.04 0.00
-2.8: 0.11 0.04 0.00 0.00 0.04 0.00
-2.6: 0.30 0.09 0.00 0.01 0.14 0.00
-2.4: 0.32 0.10 0.00 0.01 0.15 0.00
-2.2: 0.33 0.08 0.00 0.04 0.14 0.00
-2.0: 0.27 0.03 0.00 0.15 0.02 0.01
-1.8: 0.29 0.03 0.00 0.19 0.01 0.01
-1.6: 0.51 0.05 0.00 0.34 0.01 0.00
-1.4: 0.47 0.05 0.00 0.32 0.01 0.01
-1.2: 0.28 0.02 0.00 0.16 0.00 0.02
-1.0: 0.54 0.05 0.00 0.36 0.00 0.02
-0.8: 0.29 0.02 0.00 0.21 0.00 0.00
-0.6: 0.32 0.02 0.00 0.25 0.00 0.00
-0.4: 0.03 0.00 0.00 0.03 0.00 0.00
-0.2: 0.35 0.02 0.00 0.29 0.00 0.00
0.0: 0.60 0.03 0.00 0.50 0.00 0.00
0.2: 0.04 0.00 0.00 0.03 0.00 0.00
0.8: 0.01 0.00 0.00 0.01 0.00 0.00
1.0: 0.15 0.01 0.00 0.10 0.01 0.00
1.2: 0.25 0.02 0.00 0.17 0.02 0.00
1.4: 0.08 0.01 0.00 0.05 0.01 0.00
1.6: 0.06 0.01 0.00 0.04 0.00 0.00
1.8: 0.31 0.03 0.00 0.24 0.00 0.00
2.0: 0.15 0.02 0.00 0.11 0.00 0.00
2.2: 0.05 0.00 0.00 0.01 0.00 0.01
2.4: 0.16 0.01 0.01 0.02 0.00 0.03
2.6: 0.19 0.02 0.01 0.02 0.00 0.04
2.8: 0.20 0.02 0.01 0.02 0.01 0.05
3.0: 0.23 0.02 0.01 0.02 0.01 0.05
3.2: 0.25 0.02 0.01 0.03 0.01 0.06
3.4: 0.30 0.03 0.01 0.02 0.01 0.07
3.6: 0.23 0.02 0.01 0.01 0.01 0.06
3.8: 0.34 0.03 0.01 0.02 0.01 0.09
4.0: 0.27 0.03 0.01 0.02 0.01 0.07
4.2: 0.24 0.02 0.01 0.01 0.01 0.06
4.4: 0.21 0.02 0.01 0.01 0.01 0.06
4.6: 0.24 0.02 0.02 0.01 0.01 0.07
4.8: 0.22 0.02 0.02 0.01 0.01 0.06
5.0: 0.21 0.02 0.02 0.00 0.01 0.06
5.2: 0.26 0.03 0.03 0.01 0.01 0.07
5.4: 0.25 0.03 0.05 0.00 0.01 0.07
5.6: 0.28 0.03 0.05 0.01 0.01 0.07
5.8: 0.26 0.04 0.10 0.01 0.00 0.05
6.0: 0.36 0.06 0.16 0.01 0.00 0.08
6.2: 0.30 0.05 0.13 0.01 0.00 0.07
6.4: 0.31 0.05 0.12 0.00 0.00 0.08
6.6: 0.33 0.04 0.10 0.00 0.00 0.10
6.8: 0.27 0.03 0.08 0.00 0.00 0.09
7.0: 0.22 0.03 0.06 0.00 0.00 0.07
7.2: 0.25 0.02 0.04 0.00 0.00 0.08
7.4: 0.38 0.03 0.07 0.01 0.01 0.12
7.6: 0.29 0.02 0.05 0.01 0.01 0.09
7.8: 0.19 0.02 0.03 0.01 0.00 0.05
8.0: 0.09 0.01 0.01 0.00 0.00 0.03
8.2: 0.03 0.00 0.00 0.00 0.00 0.00
8.4: 0.07 0.01 0.13 0.00 0.00 0.01
8.6: 0.24 0.01 2.92 0.00 0.00 0.02
8.8: 0.30 0.02 5.19 0.00 0.00 0.02
9.0: 0.26 0.02 2.85 0.00 0.00 0.02
9.2: 0.26 0.02 1.97 0.00 0.00 0.02
9.4: 0.22 0.02 0.20 0.00 0.00 0.02
9.6: 0.26 0.02 0.06 0.00 0.01 0.02
9.8: 0.29 0.03 0.31 0.00 0.01 0.02
10.0: 0.32 0.03 0.08 0.00 0.00 0.03
10.2: 0.35 0.03 0.47 0.00 0.00 0.02
10.4: 0.42 0.04 0.68 0.01 0.01 0.03
10.6: 0.41 0.04 0.21 0.00 0.01 0.02
10.8: 0.42 0.04 1.03 0.00 0.00 0.02
11.0: 0.40 0.04 0.42 0.00 0.01 0.02
11.2: 0.48 0.05 0.11 0.00 0.01 0.03
11.4: 0.41 0.04 0.51 0.00 0.01 0.02
11.6: 0.43 0.04 0.57 0.00 0.01 0.02
11.8: 0.48 0.05 0.95 0.01 0.01 0.02
12.0: 0.48 0.05 0.55 0.01 0.01 0.02
12.2: 0.42 0.04 0.12 0.00 0.01 0.02
12.4: 0.36 0.03 0.18 0.00 0.00 0.01
12.6: 0.41 0.04 0.56 0.00 0.01 0.01
12.8: 0.48 0.04 0.27 0.00 0.01 0.02
13.0: 0.40 0.04 0.01 0.00 0.00 0.02
13.2: 0.40 0.04 0.03 0.00 0.00 0.02
13.4: 0.48 0.04 0.24 0.01 0.01 0.02
13.6: 0.47 0.03 0.34 0.01 0.01 0.02
13.8: 0.44 0.03 0.32 0.01 0.01 0.01
14.0: 0.35 0.02 0.14 0.00 0.00 0.01

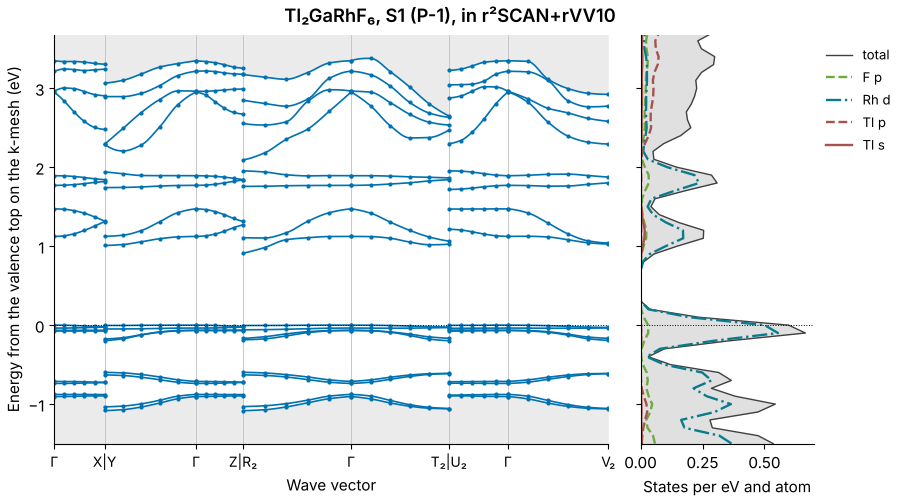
Bands and density of states of S1, in its cell of 40 atoms. On the k-mesh the gap is 0.93 eV and indirect. There the valence top lies at Γ with most weight on Rh d, and the conduction bottom at k = (0.50, 0.33, 0.50) in the calculated cell's axes with most on Rh d. Dots are calculated levels and lines join them in order of energy; only 16 bands round the valence top were kept, and any others lie in the grey areas.

S2, an ordered state, has 40 atoms in the cell that was calculated.
Its relaxation, from the learned potential's structure, with the volume in Å³/atom, the pressure in GPa, the largest force in eV/Å and the energy in meV/atom above the last step's:
15.608 +0.75 0.279 +1.26
15.298 +1.70 0.288 +2.11
15.608 -0.13 0.070 +0.03
15.581 0.00 0.026 0.00
Relaxed:
P1; a 5.542, b 8.605, c 13.084, α 90.0, β 90.0, γ 87.3
Tl 0.171 0.830 0.565
Tl 0.766 0.045 0.401
Tl 0.283 0.221 0.543
Tl 0.382 0.506 0.241
Tl 0.172 0.830 0.917
Tl 0.282 0.222 0.938
Tl 0.766 0.045 0.080
Tl 0.169 0.475 0.741
Ga 0.769 0.496 0.993
Ga 0.676 0.969 0.741
Ga 0.769 0.495 0.489
Ga 0.295 0.996 0.241
Rh 0.782 0.654 0.241
Rh 0.967 0.384 0.241
Rh 0.576 0.601 0.741
Rh 0.779 0.331 0.741
F 0.783 0.667 0.398
F 0.963 0.367 0.084
F 0.878 0.775 0.741
F 0.478 0.164 0.741
F 0.783 0.668 0.084
F 0.964 0.367 0.397
F 0.398 0.843 0.741
F 0.954 0.087 0.742
F 0.496 0.420 0.052
F 0.056 0.546 0.552
F 0.654 0.966 0.883
F 0.655 0.967 0.599
F 0.579 0.615 0.897
F 0.496 0.420 0.429
F 0.598 0.886 0.241
F 0.011 0.125 0.241
F 0.579 0.615 0.584
F 0.765 0.320 0.898
F 0.114 0.812 0.241
F 0.487 0.176 0.241
F 0.765 0.319 0.584
F 0.056 0.546 0.930
F 0.292 0.999 0.386
F 0.292 0.999 0.096
Tl has 4 to 8 F at 2.56–3.11 Å (uncounted ones from 3.08); Ga has 6 F at 1.85–1.97 Å; Rh has 3 or 4 F at 2.05–2.34 Å; Tl–Rh contacts of 2.54–2.61 Å; Rh–Rh contacts of 2.49–2.54 Å.
By those neighbours, the Tl polyhedra share corners, edges and faces with one another and form a three-dimensional network; no two Ga share an anion; no two Rh share an anion. All the bonds between cations and anions together form a three-dimensional network.

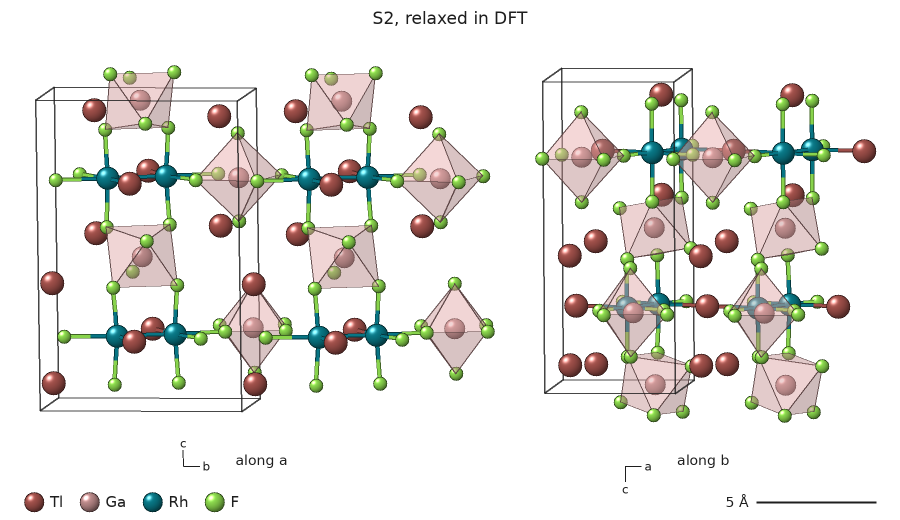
S2, relaxed in DFT, seen along a (left) and along b (right), with its conventional cell outlined. Polyhedra are drawn round Ga, and the bonds of Tl are left out.

Volume 15.58 Å³/atom. Energy +7.5 meV/atom above DFT's lowest, where the learned potential had +6.8 above its own lowest of these.
On the final k-mesh, 4×3×2, the largest force is 0.026 eV/Å.
The gap is 0.73 eV, and the smallest direct one 0.74 eV.
The valence top lies at k = (0.250, 0.333, 0.000) in the calculated cell's axes, and is 92% Rh d and 7% F p. Its inverse masses along x, y and z are 0.01, 0.03 and 0.03 per electron mass.
The conduction bottom lies at k = (0.500, 0.000, 0.000) in the calculated cell's axes, and is 80% Rh d, 7% F p and 6% Tl s. Its inverse masses along x, y and z are 0.50, 0.34 and 0.13 per electron mass.
The relaxation and the bands in r²SCAN+rVV10 took 4142 s on 16 CPU cores (AMD EPYC).
In our DFT code, on that code's own k-mesh, r²SCAN without rVV10 gives a gap of 0.80 eV and the hybrid with 23.3% exact exchange 2.82 eV. That share is 1/ε∞, with ε∞ = 4.29 from r²SCAN's linear response for S1, since this one's own ε∞ wasn't calculated. Adding the shift gives 2.74 eV.
The density of states per eV and atom, smeared by 0.1 eV, against the energy in eV from the valence top. An orbital's share counts only what lies in the atoms' spheres. Energies with no states are left out. Columns: total, F p, Ga s, Rh d, Tl s, Tl p.
-8.0: 0.14 0.09 0.00 0.01 0.00 0.00
-7.8: 0.23 0.15 0.00 0.01 0.01 0.00
-7.6: 0.40 0.24 0.00 0.02 0.02 0.00
-7.4: 0.44 0.24 0.00 0.01 0.04 0.00
-7.2: 0.64 0.35 0.00 0.01 0.06 0.00
-7.0: 0.68 0.39 0.00 0.01 0.06 0.00
-6.8: 0.81 0.48 0.00 0.02 0.05 0.00
-6.6: 0.76 0.47 0.00 0.02 0.04 0.00
-6.4: 0.83 0.52 0.00 0.02 0.04 0.00
-6.2: 0.87 0.56 0.00 0.03 0.04 0.00
-6.0: 0.92 0.61 0.00 0.03 0.03 0.00
-5.8: 0.85 0.59 0.00 0.02 0.02 0.00
-5.6: 0.91 0.65 0.00 0.02 0.02 0.01
-5.4: 1.00 0.73 0.00 0.02 0.02 0.01
-5.2: 1.16 0.87 0.00 0.02 0.01 0.01
-5.0: 1.35 1.02 0.00 0.02 0.02 0.01
-4.8: 1.24 0.95 0.00 0.02 0.02 0.01
-4.6: 1.19 0.93 0.00 0.01 0.01 0.01
-4.4: 1.08 0.85 0.00 0.01 0.01 0.00
-4.2: 0.74 0.58 0.00 0.01 0.01 0.00
-4.0: 0.77 0.58 0.00 0.01 0.04 0.00
-3.8: 0.37 0.26 0.00 0.01 0.03 0.00
-3.6: 0.17 0.09 0.00 0.01 0.04 0.00
-3.4: 0.21 0.10 0.00 0.01 0.06 0.00
-3.2: 0.18 0.08 0.00 0.00 0.06 0.00
-3.0: 0.11 0.04 0.00 0.00 0.04 0.00
-2.8: 0.28 0.09 0.00 0.01 0.13 0.00
-2.6: 0.38 0.12 0.00 0.01 0.18 0.00
-2.4: 0.30 0.08 0.00 0.04 0.12 0.00
-2.2: 0.25 0.03 0.00 0.14 0.02 0.01
-2.0: 0.21 0.01 0.00 0.14 0.00 0.00
-1.8: 0.43 0.04 0.00 0.28 0.00 0.01
-1.6: 0.60 0.06 0.00 0.40 0.01 0.01
-1.4: 0.33 0.03 0.00 0.20 0.00 0.02
-1.2: 0.46 0.04 0.00 0.30 0.00 0.02
-1.0: 0.38 0.03 0.00 0.28 0.00 0.01
-0.8: 0.23 0.02 0.00 0.18 0.00 0.00
-0.6: 0.11 0.01 0.00 0.09 0.00 0.00
-0.4: 0.27 0.01 0.00 0.23 0.00 0.00
-0.2: 0.36 0.02 0.00 0.30 0.00 0.00
0.0: 0.33 0.02 0.00 0.28 0.00 0.00
0.2: 0.03 0.00 0.00 0.03 0.00 0.00
0.6: 0.02 0.00 0.00 0.01 0.00 0.00
0.8: 0.13 0.01 0.00 0.09 0.01 0.00
1.0: 0.21 0.02 0.00 0.14 0.01 0.00
1.2: 0.12 0.01 0.00 0.08 0.01 0.00
1.4: 0.06 0.01 0.00 0.05 0.00 0.00
1.6: 0.20 0.02 0.00 0.15 0.00 0.00
1.8: 0.19 0.02 0.00 0.14 0.00 0.00
2.0: 0.12 0.01 0.00 0.07 0.00 0.01
2.2: 0.16 0.01 0.01 0.02 0.00 0.03
2.4: 0.20 0.02 0.01 0.02 0.00 0.04
2.6: 0.22 0.02 0.01 0.02 0.00 0.05
2.8: 0.18 0.02 0.00 0.02 0.00 0.04
3.0: 0.26 0.03 0.01 0.02 0.01 0.06
3.2: 0.31 0.03 0.01 0.02 0.01 0.08
3.4: 0.22 0.02 0.01 0.02 0.01 0.05
3.6: 0.35 0.03 0.01 0.03 0.01 0.08
3.8: 0.29 0.03 0.01 0.02 0.01 0.07
4.0: 0.22 0.02 0.01 0.01 0.01 0.06
4.2: 0.23 0.02 0.01 0.01 0.01 0.06
4.4: 0.26 0.03 0.01 0.01 0.01 0.08
4.6: 0.21 0.02 0.02 0.01 0.01 0.06
4.8: 0.23 0.02 0.03 0.01 0.01 0.06
5.0: 0.27 0.03 0.02 0.01 0.01 0.08
5.2: 0.23 0.03 0.04 0.00 0.01 0.06
5.4: 0.28 0.04 0.08 0.01 0.01 0.06
5.6: 0.32 0.05 0.12 0.01 0.00 0.07
5.8: 0.38 0.06 0.14 0.01 0.00 0.09
6.0: 0.23 0.04 0.09 0.00 0.00 0.05
6.2: 0.23 0.03 0.08 0.00 0.00 0.06
6.4: 0.24 0.03 0.07 0.00 0.00 0.07
6.6: 0.21 0.03 0.05 0.00 0.00 0.06
6.8: 0.38 0.04 0.07 0.00 0.00 0.12
7.0: 0.33 0.04 0.07 0.00 0.00 0.11
7.2: 0.20 0.02 0.02 0.00 0.00 0.06
7.4: 0.22 0.02 0.02 0.01 0.01 0.05
7.6: 0.18 0.01 0.02 0.00 0.00 0.06
7.8: 0.17 0.01 0.01 0.00 0.00 0.05
8.0: 0.18 0.01 0.01 0.00 0.00 0.05
8.2: 0.16 0.01 0.01 0.00 0.00 0.03
8.4: 0.20 0.02 0.01 0.00 0.00 0.02
8.6: 0.19 0.02 0.01 0.00 0.00 0.02
8.8: 0.16 0.01 0.01 0.00 0.00 0.01
9.0: 0.24 0.02 0.01 0.00 0.01 0.02
9.2: 0.30 0.03 0.02 0.00 0.00 0.03
9.4: 0.24 0.02 0.01 0.00 0.00 0.02
9.6: 0.28 0.03 0.02 0.00 0.00 0.02
9.8: 0.28 0.03 0.02 0.00 0.00 0.02
10.0: 0.34 0.03 0.02 0.00 0.00 0.02
10.2: 0.27 0.03 0.01 0.00 0.00 0.01

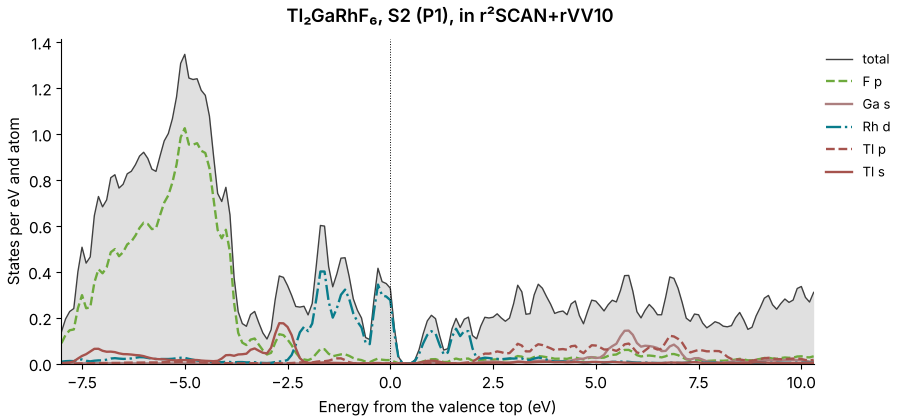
Density of states of S2, smeared by 0.1 eV. The gap on the k-mesh is 0.73 eV. The valence top has most weight on Rh d, and the conduction bottom on Rh d. No bands along a path were calculated for this cell of 40 atoms.

S204, an ordered state, has 20 atoms in the cell that was calculated.
Its relaxation, from the learned potential's structure, with the volume in Å³/atom, the pressure in GPa, the largest force in eV/Å and the energy in meV/atom above the last step's:
15.036 +0.80 0.317 +1.52
14.737 +1.74 0.311 +1.81
14.999 -0.36 0.102 +0.54
14.994 -0.04 0.042 +0.21
14.983 +0.10 0.021 +0.03
14.985 -0.01 0.007 0.00
Relaxed:
P21/c; a 10.947, b 5.180, c 5.343, α 90.0, β 98.5, γ 90.0
Tl 4e 0.721 0.456 0.404
Ga 2c 0.000 0.000 0.500
Rh 2d 0.500 0.500 0.000
F 4e 0.441 0.334 0.309
F 4e 0.031 0.694 0.707
F 4e 0.166 0.075 0.562
Tl has 8 F at 2.72–3.10 Å; Ga has 6 F at 1.84–1.93 Å; Rh has 4 F at 2.05–2.06 Å.
By those neighbours, the Tl polyhedra share corners, edges and faces with one another and form sheets; the Ga polyhedra share corners with one another and form sheets; the Rh polyhedra share corners with one another and form sheets. All the bonds between cations and anions together form a three-dimensional network.

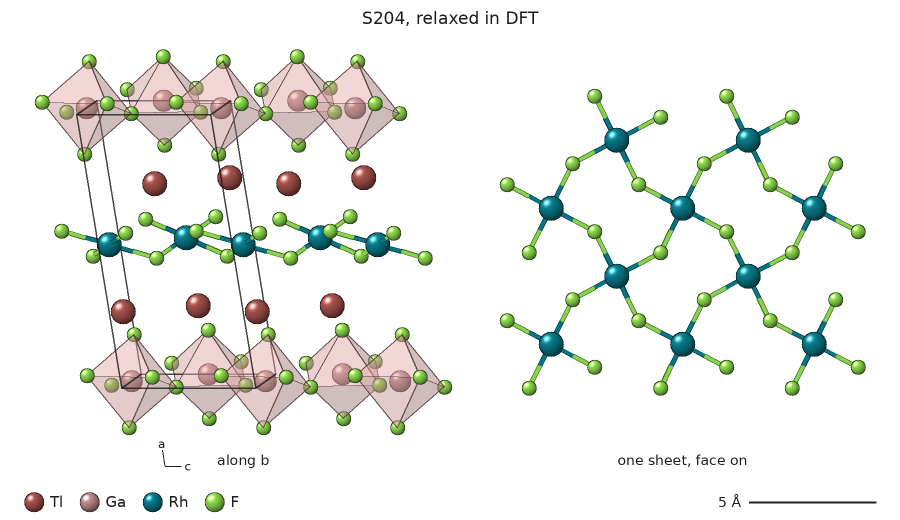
S204, relaxed in DFT, seen along b (left) and as one sheet, face on (right), with its conventional cell outlined. Polyhedra are drawn round Ga, and the bonds of Tl are left out.

Volume 14.98 Å³/atom. Energy +34.2 meV/atom above DFT's lowest, where the learned potential had +32.4 above its own lowest of these.
On the final k-mesh, 5×5×2, the largest force is 0.007 eV/Å.
The gap is 1.30 eV, and direct to within 0.005 eV.
The valence top lies at Y_2, and is 86% Rh d and 10% F p. Its inverse masses along x, y and z are 0.14, 0.29 and 0.33 per electron mass.
The conduction bottom lies at Γ, and is 83% Rh d and 12% F p. Its inverse masses along x, y and z are 0.00, 0.19 and -0.09 per electron mass.
The relaxation and the bands in r²SCAN+rVV10 took 2628 s on 16 CPU cores (AMD EPYC).
In our DFT code, on that code's own k-mesh, r²SCAN without rVV10 gives a gap of 1.31 eV and the hybrid with 23.3% exact exchange 3.61 eV. That share is 1/ε∞, with ε∞ = 4.29 from r²SCAN's linear response for S1, since this one's own ε∞ wasn't calculated. Adding the shift gives 3.60 eV.
The bands nearest the valence top, in eV from it:
Γ: -1.08 -0.82 -0.67 -0.60 -0.48 -0.35 -0.07 -0.01 1.30 2.16 2.35 2.90 2.97 3.51 3.55 4.20
Z: -0.56 -0.56 -0.46 -0.46 -0.38 -0.38 -0.30 -0.30 1.96 1.96 3.05 3.05 3.89 3.89 4.04 4.04
D: -0.96 -0.96 -0.63 -0.63 -0.18 -0.18 -0.07 -0.07 1.58 1.58 2.13 2.13 2.98 2.98 4.21 4.21
B: -0.56 -0.56 -0.47 -0.47 -0.35 -0.35 -0.16 -0.16 1.88 1.88 3.35 3.35 3.77 3.77 4.10 4.10
A: -0.56 -0.56 -0.48 -0.48 -0.35 -0.35 -0.18 -0.18 1.88 1.88 3.45 3.45 3.85 3.85 4.08 4.08
E: -0.96 -0.96 -0.63 -0.63 -0.18 -0.18 -0.08 -0.08 1.60 1.60 2.00 2.00 3.14 3.14 4.33 4.33
C_2: -0.56 -0.56 -0.46 -0.46 -0.38 -0.38 -0.30 -0.30 1.96 1.96 3.09 3.09 3.66 3.66 4.08 4.08
Y_2: -1.07 -0.83 -0.67 -0.60 -0.37 -0.36 -0.07 0.00 1.30 2.04 2.37 2.70 2.97 3.55 3.97 4.15
0.5 of the way from Γ to Z: -0.90 -0.69 -0.59 -0.51 -0.41 -0.34 -0.20 -0.11 1.41 2.45 2.60 2.88 3.13 3.66 3.73 4.26
0.5 of the way from Z to D: -0.81 -0.81 -0.53 -0.53 -0.25 -0.25 -0.19 -0.19 1.76 1.76 2.31 2.31 3.54 3.54 3.99 3.99
0.5 of the way from D to B: -0.80 -0.80 -0.56 -0.56 -0.24 -0.24 -0.10 -0.10 1.74 1.74 2.70 2.70 3.31 3.31 3.97 3.97
0.5 of the way from B to Γ: -0.90 -0.65 -0.58 -0.50 -0.35 -0.26 -0.22 -0.10 1.37 2.53 2.62 2.84 3.23 3.56 3.92 4.41
0.5 of the way from Γ to A: -0.91 -0.65 -0.59 -0.50 -0.36 -0.26 -0.22 -0.10 1.37 2.55 2.74 2.83 3.11 3.56 3.99 4.38
0.5 of the way from A to E: -0.80 -0.80 -0.56 -0.56 -0.24 -0.24 -0.11 -0.11 1.75 1.75 2.67 2.67 3.40 3.40 4.12 4.12
0.5 of the way from E to Z: -0.81 -0.81 -0.54 -0.54 -0.25 -0.25 -0.20 -0.20 1.77 1.77 2.31 2.31 3.63 3.63 4.02 4.02
0.5 of the way from Z to C_2: -0.56 -0.56 -0.46 -0.46 -0.38 -0.38 -0.30 -0.30 1.96 1.96 3.07 3.07 3.75 3.75 4.08 4.08
0.5 of the way from C_2 to Y_2: -0.89 -0.70 -0.58 -0.51 -0.36 -0.35 -0.20 -0.10 1.41 2.52 2.59 2.77 3.15 3.57 3.94 3.96
0.5 of the way from Y_2 to Γ: -1.07 -0.82 -0.67 -0.60 -0.42 -0.35 -0.07 -0.01 1.30 2.10 2.36 2.77 2.97 3.55 3.74 4.17
The density of states per eV and atom, smeared by 0.1 eV, against the energy in eV from the valence top. An orbital's share counts only what lies in the atoms' spheres. Energies with no states are left out. Columns: total, F p, Ga s, Rh d, Tl s, Tl p.
-8.0: 0.15 0.11 0.00 0.00 0.00 0.00
-7.8: 0.26 0.16 0.00 0.02 0.01 0.00
-7.6: 0.69 0.41 0.00 0.05 0.03 0.00
-7.4: 0.53 0.30 0.00 0.03 0.04 0.00
-7.2: 0.60 0.34 0.00 0.04 0.05 0.00
-7.0: 0.82 0.49 0.00 0.03 0.05 0.00
-6.8: 1.06 0.64 0.00 0.03 0.07 0.00
-6.6: 0.86 0.54 0.00 0.02 0.04 0.00
-6.4: 0.92 0.62 0.01 0.02 0.02 0.00
-6.2: 1.03 0.70 0.01 0.02 0.02 0.01
-6.0: 0.85 0.58 0.01 0.02 0.02 0.01
-5.8: 0.87 0.63 0.00 0.02 0.01 0.01
-5.6: 0.96 0.70 0.00 0.01 0.02 0.01
-5.4: 1.04 0.78 0.00 0.01 0.02 0.00
-5.2: 1.22 0.95 0.00 0.01 0.01 0.00
-5.0: 1.34 1.06 0.00 0.01 0.01 0.00
-4.8: 1.37 1.10 0.00 0.00 0.01 0.00
-4.6: 1.53 1.23 0.00 0.00 0.02 0.00
-4.4: 0.81 0.66 0.00 0.00 0.01 0.00
-4.2: 0.13 0.08 0.00 0.00 0.02 0.00
-4.0: 0.09 0.05 0.00 0.00 0.02 0.00
-3.8: 0.22 0.10 0.00 0.01 0.06 0.00
-3.6: 0.29 0.13 0.00 0.01 0.08 0.00
-3.4: 0.30 0.12 0.00 0.01 0.10 0.00
-3.2: 0.14 0.05 0.00 0.01 0.05 0.00
-3.0: 0.27 0.08 0.00 0.01 0.12 0.00
-2.8: 0.39 0.10 0.00 0.02 0.20 0.00
-2.6: 0.16 0.04 0.00 0.00 0.09 0.00
-2.4: 0.01 0.00 0.00 0.00 0.01 0.00
-1.2: 0.01 0.00 0.00 0.01 0.00 0.00
-1.0: 0.21 0.01 0.00 0.17 0.00 0.00
-0.8: 0.55 0.03 0.00 0.43 0.01 0.00
-0.6: 0.88 0.05 0.00 0.66 0.02 0.01
-0.4: 0.95 0.06 0.00 0.67 0.03 0.02
-0.2: 1.04 0.08 0.00 0.70 0.04 0.02
0.0: 0.35 0.03 0.00 0.23 0.01 0.01
0.2: 0.01 0.00 0.00 0.01 0.00 0.00
1.2: 0.04 0.00 0.00 0.03 0.00 0.00
1.4: 0.15 0.02 0.00 0.11 0.00 0.00
1.6: 0.29 0.03 0.00 0.20 0.00 0.01
1.8: 0.12 0.01 0.00 0.08 0.00 0.01
2.0: 0.20 0.02 0.00 0.09 0.00 0.02
2.2: 0.21 0.03 0.01 0.07 0.00 0.03
2.4: 0.26 0.03 0.01 0.04 0.00 0.05
2.6: 0.25 0.03 0.01 0.05 0.00 0.05
2.8: 0.22 0.03 0.01 0.05 0.00 0.04
3.0: 0.24 0.03 0.01 0.04 0.00 0.05
3.2: 0.35 0.04 0.01 0.04 0.01 0.09
3.4: 0.27 0.03 0.02 0.03 0.01 0.06
3.6: 0.29 0.03 0.03 0.03 0.01 0.07
3.8: 0.29 0.03 0.03 0.03 0.01 0.07
4.0: 0.31 0.04 0.04 0.02 0.01 0.07
4.2: 0.32 0.04 0.04 0.01 0.01 0.08
4.4: 0.28 0.03 0.04 0.01 0.01 0.08
4.6: 0.15 0.02 0.02 0.00 0.00 0.04
4.8: 0.21 0.03 0.04 0.01 0.00 0.05
5.0: 0.25 0.03 0.05 0.01 0.00 0.07
5.2: 0.29 0.04 0.05 0.01 0.00 0.08
5.4: 0.25 0.03 0.06 0.01 0.00 0.07
5.6: 0.25 0.04 0.10 0.01 0.00 0.06
5.8: 0.38 0.06 0.12 0.01 0.01 0.10
6.0: 0.28 0.03 0.06 0.01 0.01 0.08
6.2: 0.31 0.04 0.10 0.01 0.01 0.08
6.4: 0.21 0.03 0.07 0.00 0.00 0.06
6.6: 0.21 0.02 0.04 0.00 0.00 0.07
6.8: 0.13 0.01 0.01 0.00 0.00 0.05
7.0: 0.10 0.01 0.02 0.00 0.00 0.03
7.2: 0.16 0.01 0.01 0.00 0.00 0.06
7.4: 0.26 0.01 0.00 0.00 0.00 0.11
7.6: 0.24 0.01 0.00 0.00 0.00 0.10
7.8: 0.07 0.00 0.00 0.00 0.00 0.03
8.0: 0.07 0.01 0.00 0.00 0.00 0.02
8.2: 0.16 0.01 0.01 0.00 0.00 0.03
8.4: 0.37 0.03 0.08 0.00 0.00 0.05
8.6: 0.34 0.03 0.26 0.01 0.00 0.03
8.8: 0.36 0.04 0.14 0.01 0.01 0.03
9.0: 0.31 0.03 0.02 0.01 0.00 0.03
9.2: 0.27 0.03 0.02 0.00 0.00 0.02
9.4: 0.38 0.04 0.04 0.00 0.00 0.03
9.6: 0.27 0.03 0.03 0.00 0.00 0.02
9.8: 0.26 0.03 0.04 0.00 0.00 0.01
10.0: 0.25 0.03 0.03 0.00 0.00 0.01
10.2: 0.20 0.02 0.01 0.00 0.00 0.01
10.4: 0.21 0.02 0.02 0.00 0.00 0.01

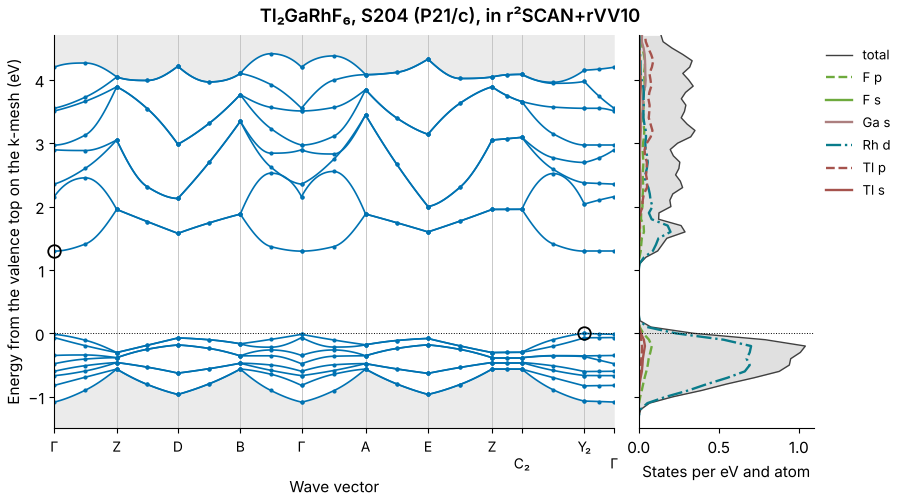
Bands and density of states of S204, in its cell of 20 atoms. The gap is 1.30 eV and direct to within 0.005 eV. The valence top lies at Y₂ with most weight on Rh d, and the conduction bottom at Γ with most on Rh d. Dots are calculated levels and lines join them in order of energy; only 16 bands round the valence top were kept, and any others lie in the grey areas. Rings mark the band edges.

S3, an ordered state, has 40 atoms in the cell that was calculated.
Its relaxation, from the learned potential's structure, with the volume in Å³/atom, the pressure in GPa, the largest force in eV/Å and the energy in meV/atom above the last step's:
15.570 +0.73 0.276 +1.39
15.261 +1.71 0.282 +2.20
15.542 -0.04 0.086 +0.08
15.535 -0.08 0.045 +0.05
15.534 -0.01 0.020 0.00
Relaxed:
P1; a 5.536, b 8.605, c 13.205, α 85.8, β 82.2, γ 88.0
Tl 0.232 0.756 0.546
Tl 0.734 0.966 0.410
Tl 0.310 0.150 0.577
Tl 0.283 0.494 0.246
Tl 0.224 0.843 0.913
Tl 0.310 0.235 0.946
Tl 0.781 0.034 0.081
Tl 0.274 0.494 0.745
Ga 0.777 0.502 0.997
Ga 0.768 0.996 0.745
Ga 0.774 0.490 0.492
Ga 0.258 0.988 0.245
Rh 0.694 0.632 0.243
Rh 0.871 0.361 0.247
Rh 0.674 0.631 0.743
Rh 0.872 0.360 0.748
F 0.623 0.631 0.399
F 0.936 0.363 0.090
F 0.968 0.804 0.750
F 0.571 0.188 0.739
F 0.764 0.665 0.086
F 0.792 0.326 0.403
F 0.499 0.874 0.727
F 0.040 0.116 0.762
F 0.480 0.425 0.057
F 0.074 0.563 0.434
F 0.676 0.976 0.886
F 0.861 0.015 0.603
F 0.618 0.629 0.899
F 0.927 0.361 0.592
F 0.556 0.874 0.239
F 0.965 0.108 0.250
F 0.750 0.657 0.586
F 0.798 0.333 0.905
F 0.068 0.806 0.242
F 0.447 0.169 0.246
F 0.465 0.434 0.554
F 0.085 0.557 0.934
F 0.215 0.964 0.390
F 0.297 0.011 0.099
Tl has 4 to 8 F at 2.54–3.11 Å (uncounted ones from 3.06); Ga has 6 F at 1.85–1.96 Å; Rh has 3 or 4 F at 2.04–2.28 Å; Tl–Rh contacts of 2.54–2.60 Å; Rh–Rh contacts of 2.50–2.54 Å.
By those neighbours, the Tl polyhedra share corners and edges with one another and form a three-dimensional network; no two Ga share an anion; no two Rh share an anion. All the bonds between cations and anions together form a three-dimensional network.

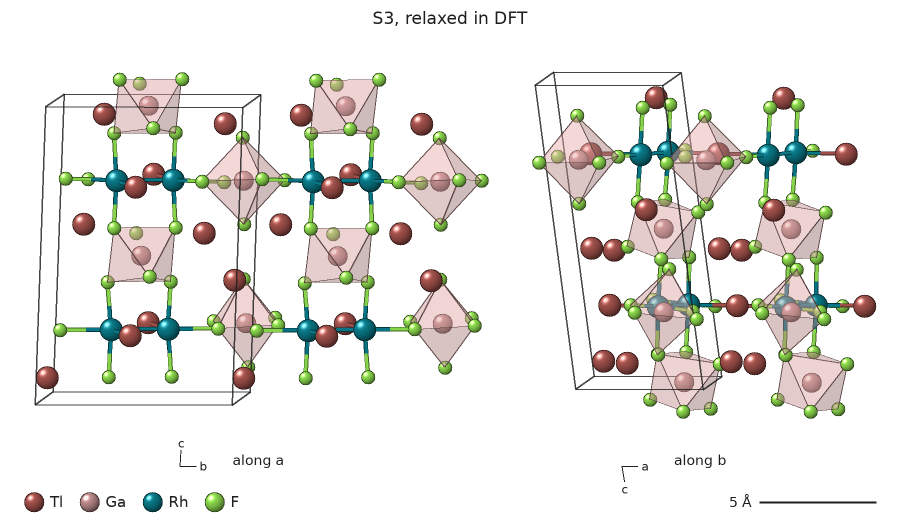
S3, relaxed in DFT, seen along a (left) and along b (right), with its conventional cell outlined. Polyhedra are drawn round Ga, and the bonds of Tl are left out.

Volume 15.53 Å³/atom. Energy +7.9 meV/atom above DFT's lowest, where the learned potential had +7.4 above its own lowest of these.
On the final k-mesh, 4×3×2, the largest force is 0.020 eV/Å.
The gap is 0.64 eV, and the smallest direct one 0.65 eV.
The valence top lies at k = (0.000, 0.333, 0.000) in the calculated cell's axes in the up spin, and is 92% Rh d and 7% F p. Its inverse masses along x, y and z are 0.01, 0.01 and 0.02 per electron mass.
The conduction bottom lies at k = (0.500, 0.000, 0.000) in the calculated cell's axes in the up spin, and is 80% Rh d, 7% F p and 6% Tl s. Its inverse masses along x, y and z are 0.64, 0.38 and 0.06 per electron mass.
The net moment's size is 0.00 μB for the 40 atoms.
The relaxation and the bands in r²SCAN+rVV10 took 7976 s on 16 CPU cores (AMD EPYC).
The density of states per eV and atom, smeared by 0.1 eV, against the energy in eV from the valence top. An orbital's share counts only what lies in the atoms' spheres. Energies with no states are left out. Columns: total, F p, Ga s, Rh d, Tl s, Tl p, up, down.
-8.0: 0.14 0.09 0.00 0.01 0.00 0.00 0.07 0.07
-7.8: 0.22 0.14 0.00 0.01 0.01 0.00 0.11 0.11
-7.6: 0.43 0.26 0.00 0.02 0.03 0.00 0.22 0.22
-7.4: 0.39 0.22 0.00 0.01 0.04 0.00 0.20 0.20
-7.2: 0.63 0.34 0.00 0.01 0.06 0.00 0.31 0.31
-7.0: 0.68 0.40 0.00 0.02 0.05 0.00 0.34 0.34
-6.8: 0.74 0.45 0.00 0.02 0.05 0.00 0.37 0.37
-6.6: 0.78 0.47 0.00 0.02 0.05 0.00 0.39 0.39
-6.4: 0.88 0.54 0.00 0.02 0.05 0.00 0.44 0.44
-6.2: 0.81 0.52 0.00 0.02 0.03 0.00 0.40 0.40
-6.0: 0.89 0.59 0.00 0.03 0.03 0.00 0.44 0.44
-5.8: 0.88 0.61 0.00 0.02 0.03 0.00 0.44 0.44
-5.6: 0.86 0.61 0.00 0.02 0.02 0.00 0.43 0.43
-5.4: 1.04 0.75 0.00 0.02 0.02 0.01 0.52 0.52
-5.2: 1.20 0.88 0.00 0.03 0.02 0.01 0.60 0.60
-5.0: 1.26 0.96 0.00 0.02 0.02 0.01 0.63 0.63
-4.8: 1.22 0.94 0.00 0.01 0.01 0.01 0.61 0.61
-4.6: 1.01 0.79 0.00 0.01 0.01 0.00 0.51 0.51
-4.4: 1.07 0.84 0.00 0.01 0.01 0.00 0.54 0.54
-4.2: 0.91 0.71 0.00 0.01 0.02 0.00 0.45 0.45
-4.0: 0.79 0.60 0.00 0.01 0.03 0.00 0.39 0.39
-3.8: 0.33 0.25 0.00 0.00 0.02 0.00 0.16 0.16
-3.6: 0.33 0.22 0.00 0.01 0.04 0.00 0.17 0.17
-3.4: 0.23 0.12 0.00 0.01 0.06 0.00 0.12 0.12
-3.2: 0.17 0.09 0.00 0.00 0.05 0.00 0.09 0.09
-3.0: 0.13 0.05 0.00 0.00 0.05 0.00 0.07 0.07
-2.8: 0.22 0.07 0.00 0.01 0.10 0.00 0.11 0.11
-2.6: 0.36 0.11 0.00 0.01 0.17 0.00 0.18 0.18
-2.4: 0.37 0.10 0.00 0.04 0.16 0.00 0.18 0.18
-2.2: 0.24 0.03 0.00 0.12 0.03 0.00 0.12 0.12
-2.0: 0.24 0.02 0.00 0.16 0.01 0.01 0.12 0.12
-1.8: 0.43 0.04 0.00 0.29 0.00 0.01 0.22 0.22
-1.6: 0.58 0.06 0.00 0.37 0.01 0.01 0.29 0.29
-1.4: 0.42 0.04 0.00 0.26 0.00 0.02 0.21 0.21
-1.2: 0.41 0.03 0.00 0.27 0.00 0.02 0.20 0.20
-1.0: 0.37 0.03 0.00 0.28 0.00 0.00 0.18 0.18
-0.8: 0.23 0.02 0.00 0.18 0.00 0.00 0.12 0.12
-0.6: 0.11 0.01 0.00 0.09 0.00 0.00 0.06 0.06
-0.4: 0.35 0.02 0.00 0.29 0.00 0.00 0.18 0.18
-0.2: 0.33 0.01 0.00 0.27 0.00 0.00 0.16 0.16
0.0: 0.27 0.01 0.00 0.22 0.00 0.00 0.13 0.13
0.2: 0.03 0.00 0.00 0.02 0.00 0.00 0.01 0.01
0.6: 0.04 0.00 0.00 0.03 0.00 0.00 0.02 0.02
0.8: 0.14 0.01 0.00 0.10 0.01 0.00 0.07 0.07
1.0: 0.19 0.02 0.00 0.13 0.01 0.00 0.10 0.10
1.2: 0.10 0.01 0.00 0.07 0.01 0.00 0.05 0.05
1.4: 0.10 0.01 0.00 0.07 0.00 0.00 0.05 0.05
1.6: 0.16 0.02 0.00 0.12 0.00 0.00 0.08 0.08
1.8: 0.14 0.01 0.00 0.10 0.00 0.01 0.07 0.07
2.0: 0.22 0.02 0.00 0.11 0.00 0.02 0.11 0.11
2.2: 0.15 0.01 0.00 0.02 0.00 0.03 0.08 0.08
2.4: 0.17 0.01 0.01 0.03 0.00 0.03 0.08 0.08
2.6: 0.15 0.01 0.01 0.02 0.00 0.03 0.08 0.08
2.8: 0.16 0.02 0.01 0.02 0.00 0.04 0.08 0.08
3.0: 0.25 0.02 0.01 0.02 0.01 0.06 0.13 0.13
3.2: 0.27 0.03 0.01 0.02 0.01 0.06 0.14 0.14
3.4: 0.26 0.03 0.01 0.02 0.01 0.07 0.13 0.13
3.6: 0.33 0.03 0.01 0.02 0.01 0.08 0.17 0.17
3.8: 0.27 0.03 0.01 0.02 0.01 0.07 0.13 0.13
4.0: 0.27 0.02 0.01 0.01 0.01 0.07 0.13 0.13
4.2: 0.24 0.02 0.01 0.01 0.01 0.07 0.12 0.12
4.4: 0.26 0.03 0.02 0.01 0.01 0.07 0.13 0.13
4.6: 0.23 0.02 0.02 0.01 0.01 0.07 0.12 0.12
4.8: 0.21 0.02 0.02 0.01 0.01 0.06 0.11 0.11
5.0: 0.23 0.02 0.03 0.01 0.01 0.07 0.12 0.12
5.2: 0.23 0.03 0.04 0.00 0.01 0.06 0.11 0.11
5.4: 0.28 0.04 0.07 0.01 0.01 0.07 0.14 0.14
5.6: 0.26 0.04 0.09 0.01 0.00 0.06 0.13 0.13
5.8: 0.33 0.06 0.15 0.01 0.00 0.07 0.17 0.17
6.0: 0.31 0.05 0.14 0.01 0.00 0.07 0.16 0.16
6.2: 0.29 0.04 0.10 0.01 0.00 0.08 0.14 0.14
6.4: 0.30 0.04 0.10 0.00 0.00 0.09 0.15 0.15
6.6: 0.25 0.04 0.10 0.00 0.00 0.07 0.12 0.12
6.8: 0.25 0.03 0.06 0.00 0.00 0.08 0.13 0.13
7.0: 0.31 0.03 0.07 0.00 0.00 0.10 0.16 0.16
7.2: 0.22 0.02 0.05 0.00 0.00 0.07 0.11 0.11
7.4: 0.23 0.02 0.04 0.01 0.01 0.06 0.12 0.12
7.6: 0.19 0.01 0.03 0.01 0.00 0.06 0.09 0.09
7.8: 0.08 0.01 0.01 0.00 0.00 0.03 0.04 0.04
8.0: 0.12 0.01 0.01 0.00 0.00 0.02 0.06 0.06
8.2: 0.25 0.02 0.02 0.00 0.00 0.06 0.13 0.13
8.4: 0.23 0.02 0.02 0.00 0.00 0.04 0.11 0.11
8.6: 0.26 0.02 0.02 0.00 0.00 0.03 0.13 0.13
8.8: 0.21 0.02 0.02 0.00 0.00 0.02 0.10 0.10
9.0: 0.13 0.01 0.01 0.00 0.00 0.01 0.07 0.07
9.2: 0.23 0.02 0.03 0.00 0.00 0.02 0.11 0.11
9.4: 0.26 0.02 0.03 0.00 0.00 0.02 0.13 0.13
9.6: 0.27 0.03 0.04 0.00 0.00 0.02 0.14 0.14
9.8: 0.27 0.02 0.05 0.00 0.00 0.02 0.13 0.13
10.0: 0.28 0.03 0.04 0.00 0.00 0.02 0.14 0.14
10.2: 0.33 0.03 0.05 0.00 0.00 0.02 0.17 0.17

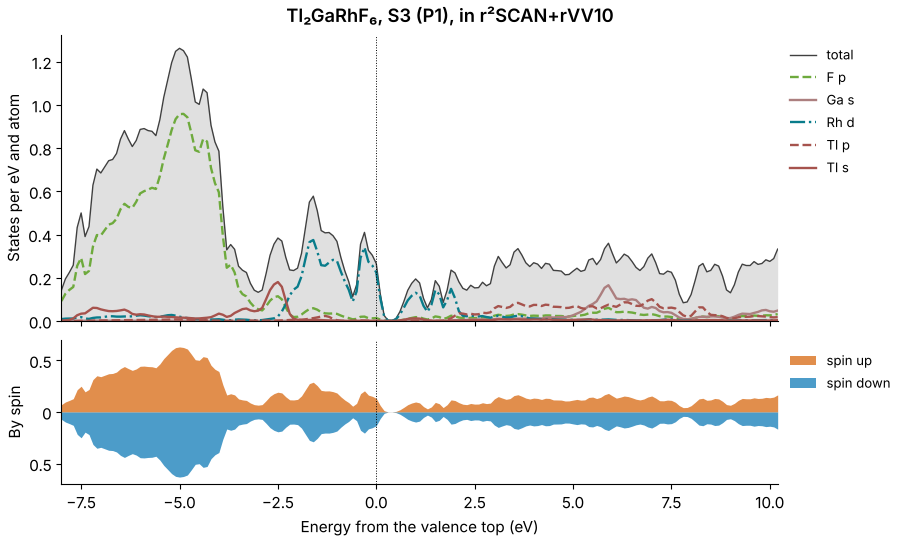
Density of states of S3, smeared by 0.1 eV. The gap on the k-mesh is 0.64 eV. The valence top has most weight on Rh d, and the conduction bottom on Rh d. No bands along a path were calculated for this cell of 40 atoms.

S4, an ordered state of polymorph S5, has 40 atoms in the cell that was calculated.
Its relaxation, from the learned potential's structure, with the volume in Å³/atom, the pressure in GPa, the largest force in eV/Å and the energy in meV/atom above the last step's:
15.624 +3.63 2.317 +41.11
15.938 +2.56 2.307 +40.74
15.938 -0.26 0.251 -6.90
15.622 +0.64 0.276 -8.20
15.573 -0.19 0.166 -9.39
15.530 -0.02 0.112 -9.63
15.519 0.00 0.087 -9.78
15.524 -0.12 0.045 -9.89
15.476 -0.12 0.073 -9.93
15.430 +0.01 0.043 -9.95
15.436 0.00 0.014 -9.96
15.436 +2.92 2.255 +35.64
15.747 +1.94 2.246 +35.20
15.658 +1.41 1.645 +18.82
15.544 +1.23 1.194 +10.92
15.710 +0.20 0.320 +1.89
15.602 +0.12 0.224 +0.74
15.721 -0.18 0.133 +0.36
15.672 -0.12 0.074 +0.14
15.659 +0.02 0.058 +0.03
15.664 -0.07 0.019 0.00
Relaxed:
P-1; a 5.462, b 10.507, c 11.236, α 76.7, β 87.0, γ 89.0
Tl 2i 0.446 0.073 0.188
Tl 2i 0.026 0.681 0.837
Tl 2i 0.419 0.733 0.240
Tl 2i 0.452 0.748 0.587
Ga 1g 0.000 0.500 0.500
Ga 1b 0.000 0.000 0.500
Ga 1a 0.000 0.000 0.000
Ga 1e 0.500 0.500 0.000
Rh 2i 0.864 0.815 0.310
Rh 2i 0.037 0.332 0.817
F 2i 0.816 0.660 0.471
F 2i 0.179 0.891 0.407
F 2i 0.935 0.995 0.171
F 2i 0.929 0.853 0.626
F 2i 0.711 0.404 0.543
F 2i 0.287 0.036 0.578
F 2i 0.127 0.173 0.981
F 2i 0.809 0.447 0.936
F 2i 0.020 0.508 0.669
F 2i 0.341 0.447 0.873
F 2i 0.694 0.076 0.965
F 2i 0.461 0.333 0.104
Tl has 4 to 9 F at 2.59–3.09 Å (uncounted ones from 3.12); Ga has 6 F at 1.86–1.94 Å; Rh has 4 F at 2.14–2.34 Å; Rh–Rh contacts of 2.38 Å.
By those neighbours, the Tl polyhedra share corners, edges and faces with one another and form a three-dimensional network; no two Ga share an anion; no two Rh share an anion. All the bonds between cations and anions together form a three-dimensional network.

Volume 15.66 Å³/atom. Energy +19.7 meV/atom above DFT's lowest, where the learned potential had +9.4 above its own lowest of these.
On the final k-mesh, 4×3×2, the largest force is 0.017 eV/Å.
The gap is 0.65 eV, and the smallest direct one 1.05 eV.
The valence top lies at k = (0.500, 0.000, 0.000) in the calculated cell's axes in the up spin, and is 79% Rh d and 18% F p. Its inverse masses along x, y and z are 0.07, 0.34 and 0.39 per electron mass.
The conduction bottom lies at k = (0.500, 0.000, 0.000) in the calculated cell's axes in the down spin, and is 95% Rh d and 4% F p. Its inverse masses along x, y and z are 0.01, 0.02 and 0.06 per electron mass.
The net moment's size is 8.00 μB for the 40 atoms, with Rh 1.82 to 1.88 in the atoms' spheres.
The relaxation and the bands in r²SCAN+rVV10 took 20682 s on 60 CPU cores (AMD EPYC), not counting earlier runs of it.
The density of states per eV and atom, smeared by 0.1 eV, against the energy in eV from the valence top. An orbital's share counts only what lies in the atoms' spheres. Energies with no states are left out. Columns: total, F p, Ga s, Rh d, Tl s, Tl p, up, down.
-8.0: 0.14 0.07 0.03 0.00 0.00 0.00 0.08 0.06
-7.8: 0.11 0.06 0.02 0.00 0.00 0.00 0.04 0.06
-7.6: 0.01 0.00 0.00 0.00 0.00 0.00 0.00 0.00
-7.4: 0.07 0.04 0.00 0.00 0.00 0.00 0.07 0.00
-7.2: 0.23 0.13 0.00 0.01 0.02 0.00 0.14 0.09
-7.0: 0.57 0.31 0.00 0.02 0.06 0.00 0.32 0.26
-6.8: 0.67 0.37 0.00 0.02 0.05 0.00 0.35 0.32
-6.6: 0.78 0.43 0.00 0.03 0.07 0.00 0.40 0.38
-6.4: 0.82 0.47 0.00 0.03 0.06 0.00 0.41 0.41
-6.2: 0.70 0.41 0.00 0.02 0.05 0.00 0.34 0.36
-6.0: 0.76 0.46 0.00 0.02 0.04 0.00 0.39 0.37
-5.8: 0.74 0.45 0.00 0.03 0.03 0.00 0.39 0.35
-5.6: 0.76 0.49 0.00 0.03 0.02 0.00 0.42 0.34
-5.4: 0.87 0.58 0.00 0.04 0.02 0.01 0.43 0.44
-5.2: 1.01 0.69 0.00 0.04 0.02 0.01 0.52 0.48
-5.0: 1.08 0.75 0.00 0.05 0.02 0.01 0.53 0.54
-4.8: 1.13 0.82 0.00 0.04 0.02 0.01 0.57 0.56
-4.6: 1.35 1.01 0.00 0.03 0.01 0.01 0.64 0.71
-4.4: 1.45 1.11 0.00 0.03 0.01 0.01 0.71 0.74
-4.2: 1.44 1.13 0.00 0.02 0.01 0.01 0.67 0.77
-4.0: 1.11 0.87 0.00 0.01 0.01 0.00 0.52 0.59
-3.8: 0.96 0.76 0.00 0.02 0.01 0.00 0.47 0.49
-3.6: 0.71 0.52 0.00 0.04 0.03 0.00 0.38 0.33
-3.4: 0.46 0.24 0.00 0.09 0.04 0.00 0.25 0.20
-3.2: 0.40 0.13 0.00 0.17 0.02 0.00 0.35 0.04
-3.0: 0.31 0.12 0.00 0.09 0.04 0.00 0.21 0.10
-2.8: 0.24 0.10 0.00 0.04 0.06 0.00 0.17 0.07
-2.6: 0.27 0.08 0.00 0.06 0.07 0.00 0.12 0.15
-2.4: 0.49 0.13 0.00 0.13 0.13 0.00 0.19 0.30
-2.2: 0.45 0.13 0.00 0.07 0.17 0.01 0.22 0.23
-2.0: 0.36 0.08 0.00 0.10 0.11 0.01 0.18 0.18
-1.8: 0.42 0.06 0.00 0.25 0.03 0.01 0.31 0.11
-1.6: 0.32 0.03 0.00 0.23 0.01 0.00 0.16 0.16
-1.4: 0.57 0.05 0.00 0.43 0.01 0.01 0.42 0.16
-1.2: 0.35 0.03 0.00 0.27 0.01 0.00 0.24 0.11
-1.0: 0.23 0.02 0.00 0.17 0.00 0.00 0.04 0.19
-0.8: 0.28 0.03 0.00 0.18 0.02 0.01 0.14 0.15
-0.6: 0.34 0.03 0.00 0.23 0.01 0.01 0.08 0.26
-0.4: 0.07 0.01 0.00 0.04 0.00 0.00 0.02 0.05
-0.2: 0.13 0.02 0.00 0.10 0.00 0.00 0.13 0.00
0.0: 0.11 0.02 0.00 0.08 0.00 0.00 0.11 0.00
0.4: 0.01 0.00 0.00 0.00 0.00 0.00 0.00 0.01
0.6: 0.15 0.01 0.00 0.13 0.00 0.00 0.00 0.15
0.8: 0.10 0.00 0.00 0.08 0.00 0.00 0.00 0.10
1.0: 0.18 0.01 0.00 0.13 0.01 0.00 0.02 0.17
1.2: 0.14 0.01 0.00 0.10 0.00 0.00 0.02 0.12
1.4: 0.08 0.01 0.00 0.05 0.00 0.00 0.02 0.06
1.6: 0.13 0.01 0.00 0.08 0.00 0.01 0.03 0.10
1.8: 0.11 0.01 0.00 0.04 0.00 0.01 0.06 0.04
2.0: 0.13 0.01 0.00 0.08 0.00 0.01 0.03 0.10
2.2: 0.16 0.02 0.00 0.12 0.00 0.00 0.00 0.16
2.4: 0.09 0.01 0.00 0.03 0.00 0.01 0.01 0.08
2.6: 0.17 0.02 0.01 0.03 0.00 0.03 0.08 0.09
2.8: 0.21 0.02 0.01 0.02 0.00 0.05 0.10 0.11
3.0: 0.17 0.01 0.00 0.02 0.00 0.04 0.08 0.09
3.2: 0.14 0.01 0.00 0.01 0.00 0.04 0.06 0.08
3.4: 0.24 0.02 0.01 0.01 0.01 0.06 0.12 0.12
3.6: 0.30 0.03 0.01 0.01 0.01 0.08 0.16 0.14
3.8: 0.32 0.03 0.01 0.01 0.01 0.09 0.17 0.15
4.0: 0.32 0.03 0.01 0.01 0.01 0.08 0.14 0.18
4.2: 0.27 0.03 0.01 0.01 0.01 0.07 0.13 0.14
4.4: 0.22 0.02 0.01 0.01 0.01 0.06 0.11 0.11
4.6: 0.29 0.03 0.01 0.01 0.01 0.08 0.16 0.14
4.8: 0.24 0.02 0.01 0.01 0.01 0.07 0.11 0.13
5.0: 0.17 0.02 0.01 0.00 0.01 0.05 0.08 0.09
5.2: 0.20 0.02 0.02 0.00 0.01 0.05 0.10 0.10
5.4: 0.27 0.03 0.04 0.00 0.01 0.08 0.14 0.13
5.6: 0.26 0.03 0.04 0.00 0.00 0.07 0.13 0.13
5.8: 0.25 0.03 0.05 0.00 0.00 0.07 0.12 0.12
6.0: 0.22 0.03 0.09 0.00 0.00 0.05 0.11 0.11
6.2: 0.33 0.06 0.16 0.00 0.00 0.06 0.18 0.15
6.4: 0.41 0.06 0.18 0.00 0.00 0.09 0.20 0.21
6.6: 0.29 0.04 0.11 0.00 0.00 0.08 0.13 0.16
6.8: 0.21 0.03 0.06 0.00 0.00 0.06 0.12 0.09
7.0: 0.32 0.04 0.07 0.00 0.00 0.10 0.17 0.15
7.2: 0.34 0.04 0.08 0.00 0.01 0.10 0.18 0.16
7.4: 0.33 0.03 0.07 0.01 0.01 0.10 0.16 0.16
7.6: 0.32 0.03 0.06 0.01 0.01 0.09 0.15 0.16
7.8: 0.23 0.02 0.05 0.00 0.00 0.07 0.10 0.13
8.0: 0.12 0.01 0.03 0.00 0.00 0.03 0.07 0.05
8.2: 0.09 0.01 0.01 0.00 0.00 0.02 0.06 0.03
8.4: 0.12 0.01 0.01 0.00 0.00 0.02 0.07 0.05
8.6: 0.12 0.01 0.01 0.00 0.00 0.02 0.04 0.08
8.8: 0.15 0.01 0.03 0.00 0.00 0.02 0.08 0.07
9.0: 0.19 0.02 0.19 0.00 0.00 0.02 0.09 0.09
9.2: 0.20 0.02 0.21 0.00 0.00 0.02 0.09 0.11
9.4: 0.21 0.02 0.68 0.00 0.00 0.02 0.11 0.10
9.6: 0.26 0.02 0.47 0.00 0.01 0.02 0.13 0.13
9.8: 0.28 0.02 0.25 0.00 0.01 0.02 0.15 0.14
10.0: 0.27 0.02 0.18 0.00 0.01 0.02 0.13 0.14
10.2: 0.37 0.03 0.40 0.00 0.01 0.02 0.19 0.19
10.4: 0.43 0.04 0.51 0.01 0.01 0.03 0.21 0.21
10.6: 0.46 0.04 0.48 0.01 0.01 0.03 0.24 0.22

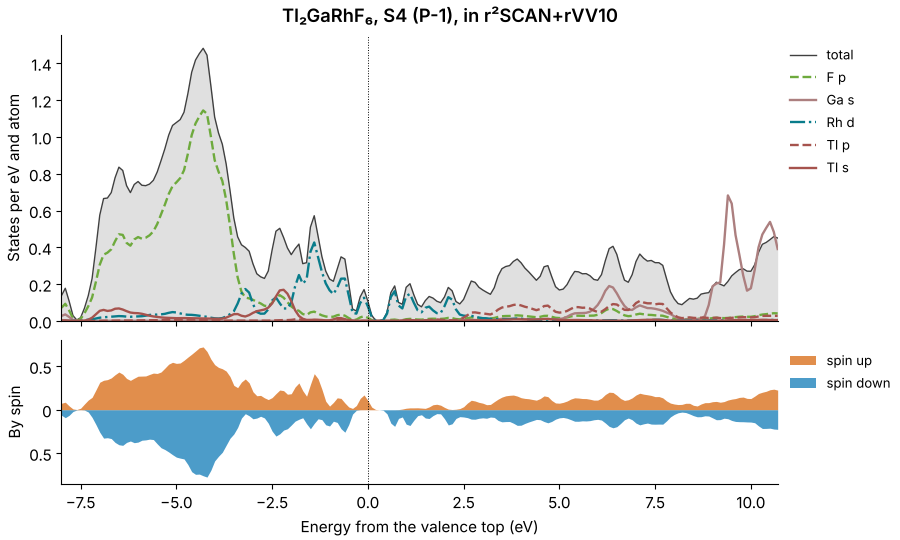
Density of states of S4, smeared by 0.1 eV. The gap on the k-mesh is 0.65 eV. The valence top has most weight on Rh d, and the conduction bottom on Rh d. No bands along a path were calculated for this cell of 40 atoms. The projection on Ga s passes the total in places, and is unreliable there.

S5, an ordered state, has 40 atoms in the cell that was calculated.
Its relaxation, from the learned potential's structure, with the volume in Å³/atom, the pressure in GPa, the largest force in eV/Å and the energy in meV/atom above the last step's:
15.700 +0.68 0.259 +1.09
15.388 +1.77 0.281 +2.15
15.716 -0.16 0.032 +0.06
15.706 +0.03 0.015 0.00
Relaxed:
C2/m; a 17.173, b 13.297, c 5.504, α 90.0, β 91.4, γ 90.0
Tl 8j 0.094 0.674 0.943
Tl 4h 0.000 0.165 0.500
Tl 4i 0.262 0.500 0.920
Ga 4f 0.750 0.750 0.500
Ga 2d 0.000 0.500 0.500
Ga 2a 0.000 0.000 0.000
Rh 4i 0.188 0.500 0.327
Rh 4i 0.673 0.500 0.499
F 8j 0.182 0.346 0.344
F 4i 0.103 0.500 0.665
F 4h 0.000 0.361 0.500
F 8j 0.771 0.693 0.203
F 4i 0.943 0.500 0.795
F 8j 0.666 0.345 0.522
F 4i 0.556 0.500 0.305
F 4i 0.598 0.500 0.837
F 4g 0.000 0.859 0.000
Tl has 4 to 7 F at 2.49–3.05 Å; Ga has 6 F at 1.84–1.96 Å; Rh has 4 F at 2.05–2.40 Å; Tl–Rh contacts of 2.58–2.60 Å; Rh–Rh contacts of 2.54 Å.
By those neighbours, the Tl polyhedra share corners and edges with one another and form sheets; no two Ga share an anion; no two Rh share an anion. All the bonds between cations and anions together form a three-dimensional network.

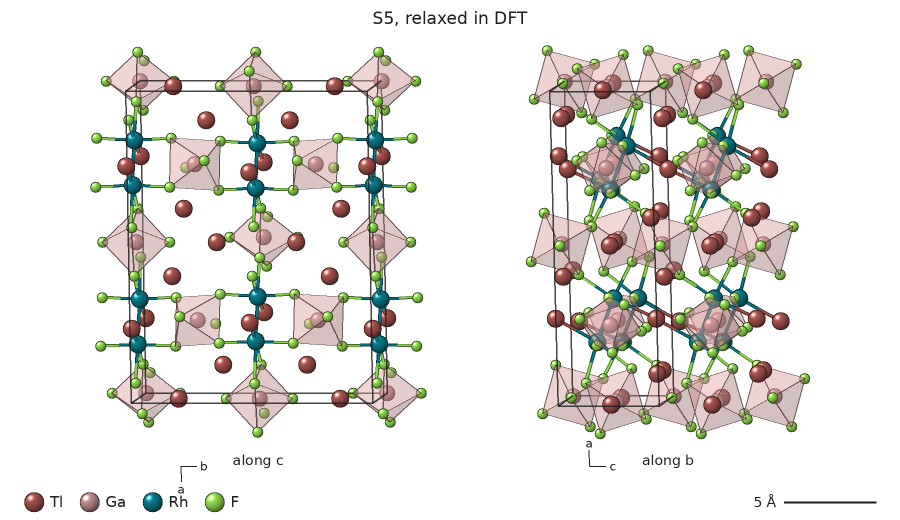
S5, relaxed in DFT, seen along c (left) and along b (right), with its conventional cell outlined. Polyhedra are drawn round Ga, and the bonds of Tl are left out.

Volume 15.71 Å³/atom. Energy +11.5 meV/atom above DFT's lowest, where the learned potential had +9.7 above its own lowest of these.
On the final k-mesh, 6×3×3, the largest force is 0.016 eV/Å.
The gap is 1.01 eV, and the smallest direct one 1.03 eV.
The valence top lies at k = (0.000, 0.000, 0.000) in the calculated cell's axes in the up spin, and is 94% Rh d and 5% F p, 2-fold degenerate or nearly so. Its inverse masses along x, y and z, as a mean over those bands, are 0.00, 0.07 and 0.05 per electron mass.
The conduction bottom lies at k = (0.500, -0.333, 0.333) in the calculated cell's axes in the up spin, and is 80% Rh d, 7% F p and 5% Tl s. Its inverse masses along x, y and z are 0.89, 0.08 and 1.05 per electron mass.
The net moment's size is 0.00 μB for the 40 atoms.
The relaxation and the bands in r²SCAN+rVV10 took 27672 s on 16 CPU cores (AMD EPYC).
The density of states per eV and atom, smeared by 0.1 eV, against the energy in eV from the valence top. An orbital's share counts only what lies in the atoms' spheres. Energies with no states are left out. Columns: total, F p, Ga s, Rh d, Tl s, Tl p, up, down.
-8.0: 0.12 0.06 0.02 0.00 0.00 0.00 0.06 0.06
-7.8: 0.09 0.06 0.00 0.01 0.00 0.00 0.05 0.05
-7.6: 0.18 0.11 0.00 0.01 0.00 0.00 0.09 0.09
-7.4: 0.31 0.20 0.00 0.01 0.01 0.00 0.16 0.16
-7.2: 0.42 0.27 0.00 0.02 0.02 0.00 0.21 0.21
-7.0: 0.45 0.24 0.00 0.01 0.05 0.00 0.23 0.23
-6.8: 0.68 0.37 0.00 0.01 0.07 0.00 0.34 0.34
-6.6: 0.75 0.43 0.00 0.02 0.06 0.00 0.37 0.37
-6.4: 0.87 0.53 0.00 0.02 0.05 0.00 0.43 0.43
-6.2: 0.81 0.50 0.00 0.02 0.04 0.00 0.40 0.40
-6.0: 0.80 0.50 0.00 0.02 0.04 0.00 0.40 0.40
-5.8: 0.88 0.57 0.00 0.03 0.03 0.00 0.44 0.44
-5.6: 0.98 0.67 0.00 0.03 0.03 0.01 0.49 0.49
-5.4: 0.82 0.58 0.00 0.02 0.02 0.01 0.41 0.41
-5.2: 0.83 0.59 0.00 0.02 0.02 0.01 0.41 0.41
-5.0: 1.10 0.81 0.00 0.02 0.02 0.01 0.55 0.55
-4.8: 1.39 1.05 0.00 0.02 0.02 0.01 0.70 0.70
-4.6: 1.44 1.10 0.00 0.02 0.01 0.01 0.72 0.72
-4.4: 1.36 1.06 0.00 0.02 0.01 0.01 0.68 0.68
-4.2: 1.22 0.97 0.00 0.01 0.01 0.00 0.61 0.61
-4.0: 0.94 0.76 0.00 0.00 0.00 0.00 0.47 0.47
-3.8: 0.60 0.49 0.00 0.00 0.01 0.00 0.30 0.30
-3.6: 0.30 0.20 0.00 0.01 0.04 0.00 0.15 0.15
-3.4: 0.29 0.16 0.00 0.01 0.06 0.00 0.14 0.14
-3.2: 0.12 0.06 0.00 0.00 0.03 0.00 0.06 0.06
-3.0: 0.22 0.11 0.00 0.00 0.06 0.00 0.11 0.11
-2.8: 0.14 0.06 0.00 0.00 0.04 0.00 0.07 0.07
-2.6: 0.03 0.01 0.00 0.00 0.01 0.00 0.02 0.02
-2.4: 0.13 0.04 0.00 0.01 0.06 0.00 0.07 0.07
-2.2: 0.42 0.13 0.00 0.02 0.19 0.00 0.21 0.21
-2.0: 0.45 0.11 0.00 0.10 0.16 0.00 0.23 0.23
-1.8: 0.38 0.05 0.00 0.19 0.06 0.01 0.19 0.19
-1.6: 0.46 0.05 0.00 0.30 0.01 0.01 0.23 0.23
-1.4: 0.56 0.06 0.00 0.38 0.01 0.01 0.28 0.28
-1.2: 0.26 0.03 0.00 0.15 0.00 0.02 0.13 0.13
-1.0: 0.47 0.04 0.00 0.30 0.00 0.03 0.24 0.24
-0.8: 0.43 0.04 0.00 0.31 0.00 0.01 0.22 0.21
-0.6: 0.36 0.03 0.00 0.28 0.00 0.00 0.18 0.18
-0.4: 0.06 0.00 0.00 0.04 0.00 0.00 0.03 0.03
-0.2: 0.21 0.01 0.00 0.18 0.00 0.00 0.11 0.11
0.0: 0.73 0.04 0.00 0.61 0.00 0.00 0.37 0.37
0.2: 0.06 0.00 0.00 0.05 0.00 0.00 0.03 0.03
1.0: 0.08 0.01 0.00 0.06 0.00 0.00 0.04 0.04
1.2: 0.26 0.02 0.00 0.18 0.02 0.00 0.13 0.13
1.4: 0.13 0.01 0.00 0.09 0.01 0.00 0.07 0.07
1.6: 0.11 0.01 0.00 0.09 0.00 0.00 0.06 0.06
1.8: 0.33 0.04 0.00 0.25 0.00 0.00 0.16 0.16
2.0: 0.08 0.01 0.00 0.06 0.00 0.00 0.04 0.04
2.2: 0.01 0.00 0.00 0.00 0.00 0.00 0.01 0.01
2.4: 0.07 0.01 0.00 0.02 0.00 0.01 0.03 0.03
2.6: 0.09 0.01 0.01 0.02 0.00 0.01 0.05 0.05
2.8: 0.22 0.02 0.01 0.03 0.00 0.04 0.11 0.11
3.0: 0.24 0.02 0.01 0.03 0.00 0.05 0.12 0.12
3.2: 0.20 0.02 0.01 0.02 0.00 0.04 0.10 0.10
3.4: 0.28 0.03 0.01 0.02 0.01 0.07 0.14 0.14
3.6: 0.35 0.04 0.01 0.02 0.01 0.09 0.18 0.18
3.8: 0.33 0.03 0.01 0.02 0.01 0.09 0.17 0.17
4.0: 0.37 0.04 0.01 0.02 0.01 0.10 0.18 0.18
4.2: 0.33 0.03 0.01 0.02 0.01 0.09 0.16 0.16
4.4: 0.25 0.02 0.01 0.01 0.01 0.07 0.12 0.12
4.6: 0.20 0.02 0.01 0.01 0.01 0.06 0.10 0.10
4.8: 0.19 0.02 0.01 0.01 0.01 0.05 0.09 0.09
5.0: 0.19 0.02 0.02 0.00 0.01 0.05 0.10 0.10
5.2: 0.19 0.02 0.02 0.00 0.01 0.05 0.10 0.10
5.4: 0.29 0.03 0.06 0.01 0.01 0.07 0.15 0.15
5.6: 0.27 0.03 0.06 0.01 0.01 0.07 0.13 0.13
5.8: 0.24 0.03 0.07 0.01 0.01 0.06 0.12 0.12
6.0: 0.32 0.05 0.14 0.01 0.00 0.07 0.16 0.16
6.2: 0.45 0.07 0.22 0.01 0.00 0.09 0.22 0.22
6.4: 0.30 0.05 0.12 0.01 0.00 0.07 0.15 0.15
6.6: 0.24 0.03 0.08 0.00 0.00 0.07 0.12 0.12
6.8: 0.22 0.03 0.06 0.00 0.00 0.06 0.11 0.11
7.0: 0.35 0.04 0.09 0.01 0.00 0.10 0.17 0.17
7.2: 0.27 0.03 0.08 0.01 0.00 0.08 0.14 0.14
7.4: 0.23 0.03 0.09 0.00 0.00 0.07 0.12 0.12
7.6: 0.09 0.01 0.04 0.00 0.00 0.03 0.04 0.04
7.8: 0.09 0.01 0.01 0.00 0.00 0.03 0.04 0.04
8.0: 0.17 0.01 0.03 0.00 0.00 0.05 0.09 0.09
8.2: 0.18 0.01 0.05 0.00 0.01 0.05 0.09 0.09
8.4: 0.12 0.01 0.03 0.00 0.00 0.03 0.06 0.06
8.6: 0.17 0.01 0.03 0.00 0.00 0.02 0.09 0.09
8.8: 0.22 0.02 0.44 0.00 0.01 0.02 0.11 0.11
9.0: 0.26 0.02 1.91 0.00 0.01 0.02 0.14 0.12
9.2: 0.43 0.02 7.17 0.00 0.01 0.02 0.21 0.21
9.4: 0.39 0.03 3.05 0.00 0.01 0.03 0.20 0.19
9.6: 0.29 0.02 0.07 0.00 0.01 0.02 0.14 0.14
9.8: 0.30 0.03 0.02 0.00 0.01 0.03 0.15 0.15
10.0: 0.39 0.03 0.03 0.00 0.00 0.03 0.19 0.20
10.2: 0.35 0.03 0.03 0.00 0.00 0.03 0.18 0.18

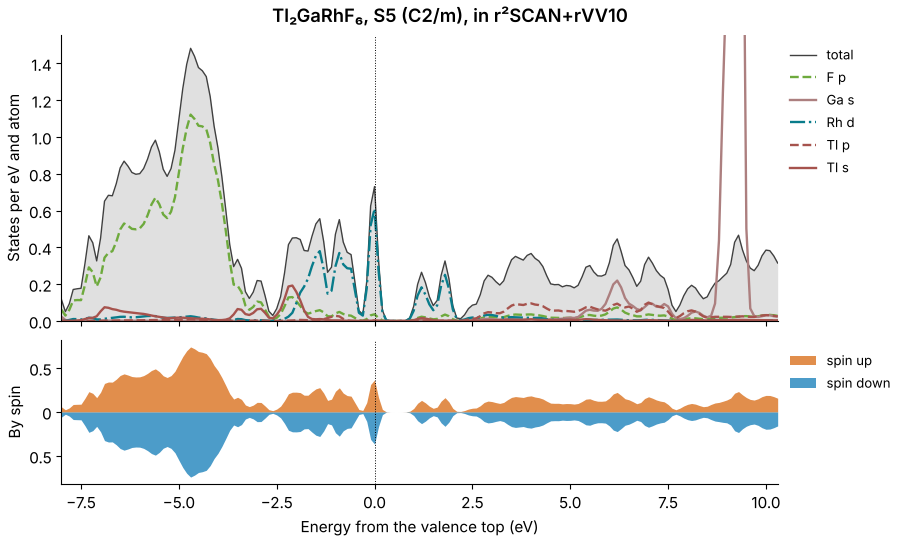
Density of states of S5, smeared by 0.1 eV. The gap on the k-mesh is 1.01 eV. The valence top has most weight on Rh d, and the conduction bottom on Rh d. No bands along a path were calculated for this cell of 40 atoms. The projection on Ga s passes the total in places, and is unreliable there.

S51, an ordered state, has 10 atoms in the cell that was calculated.
Its relaxation, from the learned potential's structure, with the volume in Å³/atom, the pressure in GPa, the largest force in eV/Å and the energy in meV/atom above the last step's:
15.365 +0.65 0.215 +1.03
15.059 +1.77 0.218 +2.10
15.372 -0.08 0.029 +0.04
15.363 -0.04 0.013 0.00
Relaxed:
C2/m; a 11.629, b 5.560, c 4.807, α 90.0, β 98.7, γ 90.0
Tl 4i 0.706 0.000 0.744
Ga 2c 0.000 0.000 0.500
Rh 2b 0.000 0.500 0.000
F 8j 0.566 0.746 0.289
F 4i 0.640 0.500 0.744
Tl has 8 F at 2.82–3.16 Å; Ga has 6 F at 1.85–1.93 Å; Rh has 4 F at 2.05 Å.
By those neighbours, the Tl polyhedra share corners, edges and faces with one another and form sheets; no two Ga share an anion; no two Rh share an anion. All the bonds between cations and anions together form a three-dimensional network.

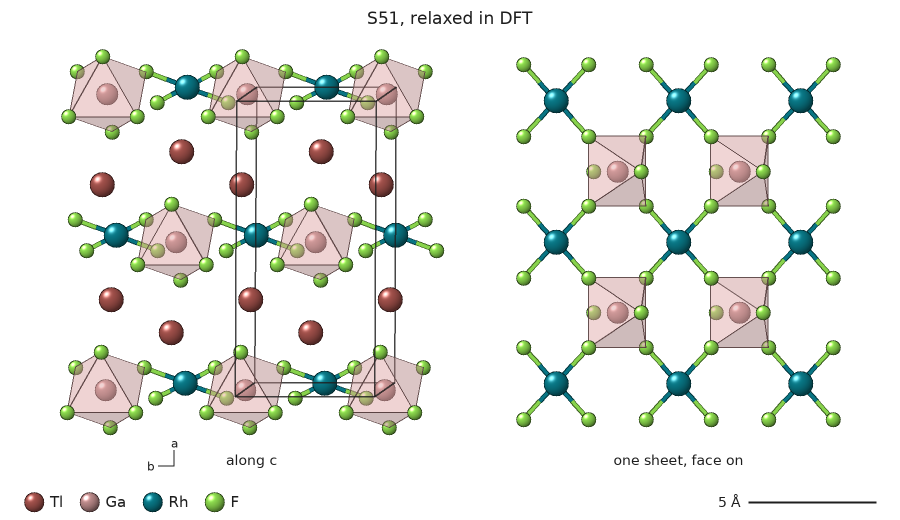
S51, relaxed in DFT, seen along c (left) and as one sheet, face on (right), with its conventional cell outlined. Polyhedra are drawn round Ga, and the bonds of Tl are left out.

Volume 15.36 Å³/atom. Energy +29.4 meV/atom above DFT's lowest, where the learned potential had +20.3 above its own lowest of these.
On the final k-mesh, 7×7×6, the largest force is 0.013 eV/Å.
The gap is 1.20 eV, and the smallest direct one 1.47 eV.
The valence top lies at Y_2, and is 60% Rh d, 23% Tl s, 7% Tl p and 6% F p. Its inverse masses along x, y and z are 1.65, 0.57 and 0.80 per electron mass.
The conduction bottom lies at 0.25 of the way from D_2 to A, and is 66% Rh d, 10% F p, 10% Ga s, 7% Tl p and 5% F s. Its inverse masses along x, y and z are 1.33, 1.28 and 1.01 per electron mass.
The relaxation and the bands in r²SCAN+rVV10 took 2739 s on 16 CPU cores (AMD EPYC).
In our DFT code, on that code's own k-mesh, r²SCAN without rVV10 gives a gap of 1.24 eV and the hybrid with 23.3% exact exchange 3.07 eV. That share is 1/ε∞, with ε∞ = 4.29 from r²SCAN's linear response for S1, since this one's own ε∞ wasn't calculated. Adding the shift gives 3.03 eV.
The bands nearest the valence top, in eV from it:
Γ: -4.64 -4.60 -4.55 -3.48 -0.84 -0.71 -0.59 -0.58 1.92 3.38 3.79 3.94 4.35 5.82 6.46 6.96
C: -4.64 -4.50 -3.48 -3.35 -0.73 -0.66 -0.66 -0.32 1.65 2.62 3.43 4.27 4.42 5.59 5.96 6.03
C_2: -4.64 -4.50 -3.48 -3.35 -0.73 -0.66 -0.66 -0.32 1.65 2.62 3.43 4.27 4.42 5.59 5.96 6.03
Y_2: -4.63 -4.62 -3.96 -3.62 -0.78 -0.75 -0.61 0.00 1.95 2.33 3.01 3.09 4.48 6.28 6.92 7.61
M_2: -4.65 -4.56 -3.88 -3.49 -0.78 -0.76 -0.71 -0.44 1.79 3.17 3.40 4.01 4.33 5.05 5.17 5.77
D: -4.69 -4.58 -3.48 -3.12 -0.74 -0.67 -0.62 -0.35 1.22 2.34 2.42 3.88 4.78 5.51 6.62 6.79
D_2: -4.69 -4.58 -3.48 -3.12 -0.74 -0.67 -0.62 -0.35 1.22 2.34 2.42 3.88 4.78 5.51 6.62 6.79
A: -4.60 -4.52 -4.30 -3.69 -0.78 -0.68 -0.68 -0.12 1.82 2.34 3.54 4.39 4.60 5.08 5.69 6.51
L_2: -4.66 -4.59 -3.48 -3.11 -0.79 -0.67 -0.60 -0.31 1.32 2.01 2.52 3.81 5.16 5.73 6.22 6.79
V_2: -4.65 -4.46 -3.53 -3.28 -0.73 -0.69 -0.64 -0.38 1.66 2.67 3.92 4.11 4.68 5.41 5.76 5.81
0.25 of the way from Γ to C: -4.63 -4.54 -4.42 -3.38 -0.81 -0.69 -0.59 -0.59 1.82 3.19 4.01 4.09 4.43 5.38 6.26 7.02
0.5 of the way from Γ to C: -4.66 -4.50 -3.97 -3.22 -0.77 -0.65 -0.63 -0.55 1.65 3.15 4.09 4.38 4.42 4.91 5.89 6.55
0.75 of the way from Γ to C: -4.67 -4.48 -3.61 -3.20 -0.73 -0.66 -0.64 -0.46 1.58 3.34 3.35 4.38 4.53 5.23 5.76 5.91
0.25 of the way from C_2 to Y_2: -4.62 -4.53 -3.56 -3.46 -0.74 -0.68 -0.65 -0.21 1.75 2.35 3.32 3.89 4.48 5.83 6.28 6.43
0.5 of the way from C_2 to Y_2: -4.61 -4.57 -3.72 -3.55 -0.76 -0.71 -0.63 -0.10 1.84 2.25 3.20 3.49 4.50 6.06 6.59 6.94
0.75 of the way from C_2 to Y_2: -4.62 -4.61 -3.89 -3.60 -0.77 -0.74 -0.62 -0.03 1.92 2.28 3.12 3.16 4.49 6.22 6.83 7.41
0.25 of the way from Y_2 to Γ: -4.63 -4.61 -4.08 -3.60 -0.79 -0.73 -0.61 -0.10 1.95 2.42 3.06 3.28 4.53 6.21 6.87 7.53
0.5 of the way from Y_2 to Γ: -4.62 -4.61 -4.34 -3.55 -0.81 -0.71 -0.60 -0.32 1.93 2.77 3.18 3.63 4.64 6.01 6.73 7.31
0.75 of the way from Y_2 to Γ: -4.63 -4.61 -4.53 -3.50 -0.83 -0.70 -0.59 -0.53 1.92 3.31 3.33 3.88 4.60 5.84 6.55 7.07
0.25 of the way from Γ to M_2: -4.61 -4.57 -4.36 -3.58 -0.82 -0.70 -0.60 -0.40 1.90 3.12 3.41 3.95 4.49 5.69 6.52 6.96
0.5 of the way from Γ to M_2: -4.62 -4.57 -4.01 -3.69 -0.79 -0.71 -0.65 -0.14 1.85 2.56 3.58 3.95 4.05 5.80 6.14 6.48
0.75 of the way from Γ to M_2: -4.64 -4.56 -3.90 -3.58 -0.78 -0.73 -0.69 -0.30 1.81 2.85 3.43 3.95 4.13 5.48 5.63 5.84
0.25 of the way from M_2 to D: -4.69 -4.55 -3.82 -3.45 -0.76 -0.74 -0.71 -0.43 1.73 3.15 3.30 3.79 4.25 5.08 5.51 6.01
0.5 of the way from M_2 to D: -4.79 -4.55 -3.68 -3.35 -0.73 -0.72 -0.71 -0.42 1.57 2.93 3.00 3.67 4.28 5.18 6.06 6.46
0.75 of the way from M_2 to D: -4.73 -4.57 -3.54 -3.22 -0.73 -0.69 -0.66 -0.40 1.38 2.59 2.65 3.77 4.48 5.32 6.49 6.77
0.25 of the way from D_2 to A: -4.65 -4.57 -3.56 -3.13 -0.72 -0.67 -0.61 -0.27 1.20 2.20 2.41 3.92 5.19 5.79 6.40 6.49
0.5 of the way from D_2 to A: -4.64 -4.55 -3.81 -3.33 -0.70 -0.70 -0.64 -0.19 1.41 2.23 2.73 3.92 5.43 5.59 6.04 6.42
0.75 of the way from D_2 to A: -4.64 -4.53 -4.11 -3.58 -0.75 -0.69 -0.67 -0.14 1.69 2.31 3.24 4.07 5.06 5.29 5.76 6.53
0.25 of the way from A to Γ: -4.60 -4.53 -4.21 -3.72 -0.77 -0.70 -0.67 -0.21 1.84 2.55 3.64 4.16 4.35 5.65 5.66 6.47
0.5 of the way from A to Γ: -4.60 -4.54 -4.24 -3.68 -0.78 -0.71 -0.63 -0.40 1.87 3.02 3.73 3.89 4.32 5.48 6.43 6.50
0.75 of the way from A to Γ: -4.60 -4.55 -4.46 -3.54 -0.82 -0.71 -0.60 -0.55 1.90 3.46 3.48 4.08 4.32 5.54 6.56 6.88
0.25 of the way from L_2 to Γ: -4.68 -4.55 -3.55 -3.29 -0.74 -0.67 -0.63 -0.25 1.41 2.15 2.76 3.92 4.82 5.61 6.36 6.78
0.5 of the way from L_2 to Γ: -4.70 -4.50 -3.89 -3.45 -0.72 -0.68 -0.67 -0.29 1.63 2.70 3.17 4.08 4.52 5.74 5.87 6.79
0.75 of the way from L_2 to Γ: -4.64 -4.53 -4.33 -3.48 -0.81 -0.70 -0.61 -0.49 1.83 3.28 3.43 4.10 4.55 5.45 6.30 6.93
0.25 of the way from Γ to V_2: -4.62 -4.55 -4.48 -3.41 -0.82 -0.69 -0.60 -0.57 1.85 3.18 3.88 3.99 4.50 5.53 6.35 7.03
0.5 of the way from Γ to V_2: -4.65 -4.51 -4.09 -3.29 -0.78 -0.67 -0.63 -0.49 1.72 2.91 4.06 4.11 4.53 5.20 6.10 6.78
0.75 of the way from Γ to V_2: -4.66 -4.48 -3.72 -3.24 -0.74 -0.67 -0.64 -0.41 1.65 2.73 4.09 4.12 4.47 5.28 5.89 6.18
The density of states per eV and atom, smeared by 0.1 eV, against the energy in eV from the valence top. An orbital's share counts only what lies in the atoms' spheres. Energies with no states are left out. Columns: total, F p, Ga s, Rh d, Tl s, Tl p.
-8.0: 0.39 0.25 0.00 0.02 0.00 0.00
-7.8: 0.57 0.37 0.00 0.03 0.01 0.00
-7.6: 0.54 0.35 0.00 0.02 0.01 0.00
-7.4: 0.52 0.32 0.00 0.01 0.02 0.00
-7.2: 0.62 0.34 0.00 0.01 0.06 0.00
-7.0: 0.82 0.44 0.00 0.02 0.09 0.00
-6.8: 1.01 0.61 0.00 0.03 0.06 0.00
-6.6: 0.83 0.54 0.00 0.03 0.03 0.00
-6.4: 0.75 0.49 0.00 0.02 0.03 0.00
-6.2: 0.85 0.57 0.00 0.03 0.03 0.00
-6.0: 1.08 0.76 0.00 0.03 0.02 0.00
-5.8: 0.88 0.64 0.00 0.02 0.01 0.00
-5.6: 0.93 0.69 0.00 0.02 0.01 0.00
-5.4: 1.15 0.87 0.00 0.02 0.02 0.00
-5.2: 1.22 0.94 0.00 0.01 0.02 0.00
-5.0: 1.33 1.03 0.00 0.01 0.02 0.00
-4.8: 1.65 1.31 0.00 0.01 0.02 0.00
-4.6: 1.43 1.15 0.00 0.01 0.01 0.00
-4.4: 0.41 0.33 0.00 0.00 0.01 0.00
-4.2: 0.11 0.05 0.00 0.01 0.03 0.00
-4.0: 0.19 0.08 0.00 0.01 0.06 0.00
-3.8: 0.28 0.10 0.00 0.02 0.10 0.00
-3.6: 0.55 0.20 0.00 0.03 0.21 0.00
-3.4: 0.48 0.17 0.00 0.02 0.20 0.00
-3.2: 0.29 0.10 0.00 0.00 0.13 0.00
-3.0: 0.04 0.01 0.00 0.00 0.02 0.00
-1.0: 0.05 0.00 0.00 0.04 0.00 0.00
-0.8: 1.37 0.10 0.00 1.06 0.00 0.01
-0.6: 1.63 0.13 0.00 1.23 0.01 0.02
-0.4: 0.56 0.04 0.00 0.30 0.05 0.03
-0.2: 0.33 0.02 0.00 0.17 0.04 0.02
0.0: 0.05 0.00 0.00 0.03 0.01 0.00
1.2: 0.05 0.00 0.00 0.03 0.00 0.00
1.4: 0.18 0.02 0.01 0.12 0.00 0.01
1.6: 0.33 0.04 0.01 0.22 0.00 0.01
1.8: 0.35 0.06 0.00 0.25 0.00 0.00
2.0: 0.11 0.02 0.00 0.06 0.00 0.01
2.2: 0.10 0.01 0.00 0.01 0.00 0.02
2.4: 0.23 0.02 0.01 0.02 0.00 0.05
2.6: 0.33 0.03 0.01 0.03 0.00 0.08
2.8: 0.29 0.02 0.01 0.02 0.00 0.07
3.0: 0.30 0.03 0.01 0.02 0.00 0.08
3.2: 0.31 0.03 0.01 0.02 0.00 0.08
3.4: 0.28 0.02 0.01 0.01 0.01 0.07
3.6: 0.29 0.03 0.01 0.01 0.01 0.08
3.8: 0.33 0.03 0.02 0.01 0.01 0.09
4.0: 0.35 0.03 0.02 0.02 0.01 0.10
4.2: 0.33 0.03 0.02 0.02 0.01 0.09
4.4: 0.34 0.03 0.02 0.02 0.01 0.10
4.6: 0.25 0.02 0.01 0.02 0.00 0.07
4.8: 0.13 0.01 0.02 0.01 0.00 0.04
5.0: 0.13 0.02 0.03 0.01 0.00 0.03
5.2: 0.17 0.02 0.04 0.01 0.00 0.04
5.4: 0.28 0.04 0.09 0.02 0.00 0.07
5.6: 0.39 0.07 0.19 0.02 0.00 0.08
5.8: 0.35 0.07 0.18 0.01 0.00 0.07
6.0: 0.33 0.05 0.12 0.01 0.00 0.09
6.2: 0.27 0.03 0.08 0.01 0.00 0.08
6.4: 0.36 0.04 0.09 0.01 0.00 0.12
6.6: 0.35 0.04 0.09 0.01 0.00 0.13
6.8: 0.27 0.02 0.05 0.01 0.00 0.11
7.0: 0.15 0.01 0.02 0.00 0.00 0.06
7.2: 0.07 0.01 0.01 0.00 0.00 0.03
7.4: 0.01 0.00 0.00 0.00 0.00 0.00
7.6: 0.01 0.00 0.00 0.00 0.00 0.00
7.8: 0.03 0.00 0.00 0.00 0.00 0.00
8.0: 0.13 0.01 0.01 0.00 0.00 0.01
8.2: 0.17 0.02 0.03 0.00 0.00 0.01
8.4: 0.23 0.02 1.51 0.00 0.00 0.01
8.6: 0.31 0.02 4.62 0.00 0.00 0.01
8.8: 0.22 0.02 1.32 0.00 0.00 0.01
9.0: 0.23 0.02 0.37 0.00 0.00 0.01
9.2: 0.28 0.02 0.50 0.00 0.00 0.01
9.4: 0.37 0.03 0.29 0.00 0.01 0.02
9.6: 0.42 0.03 0.41 0.00 0.01 0.03
9.8: 0.37 0.03 0.35 0.00 0.01 0.03
10.0: 0.35 0.03 0.24 0.00 0.01 0.02
10.2: 0.31 0.03 0.11 0.00 0.00 0.01
10.4: 0.27 0.03 0.20 0.00 0.00 0.01
10.6: 0.33 0.04 0.26 0.00 0.01 0.01
10.8: 0.33 0.04 0.24 0.00 0.01 0.01

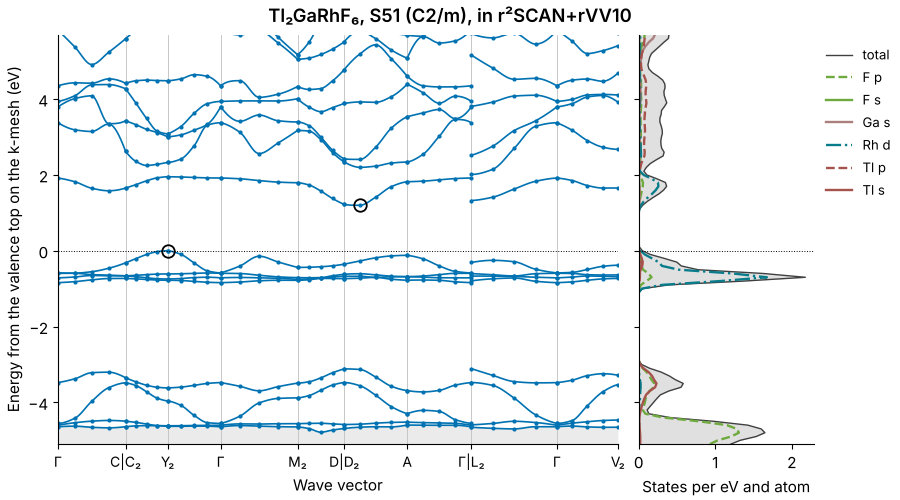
Bands and density of states of S51, in its cell of 10 atoms. The gap is 1.20 eV and indirect. The valence top lies at Y₂ with most weight on Rh d, and the conduction bottom between D₂ and A with most on Rh d. Dots are calculated levels and lines join them in order of energy; only 16 bands round the valence top were kept, and any others lie in the grey areas. Rings mark the band edges.

S6, an ordered state, has 40 atoms in the cell that was calculated.
Its relaxation, from the learned potential's structure, with the volume in Å³/atom, the pressure in GPa, the largest force in eV/Å and the energy in meV/atom above the last step's:
15.875 +0.68 0.321 +1.51
15.559 +1.66 0.337 +2.14
15.827 -0.09 0.070 +0.15
15.808 +0.02 0.041 +0.11
15.822 +0.08 0.024 0.00
Relaxed:
P-1; a 5.570, b 10.846, c 10.919, α 106.2, β 90.5, γ 92.4
Tl 2i 0.976 0.798 0.087
Tl 2i 0.525 0.184 0.634
Tl 2i 0.107 0.774 0.730
Tl 2i 0.013 0.433 0.718
Ga 1h 0.500 0.500 0.500
Ga 1e 0.500 0.500 0.000
Ga 1d 0.500 0.000 0.000
Ga 1b 0.000 0.000 0.500
Rh 2i 0.470 0.680 0.820
Rh 2i 0.335 0.188 0.308
F 2i 0.481 0.515 0.677
F 2i 0.722 0.583 0.906
F 2i 0.492 0.822 0.986
F 2i 0.428 0.361 0.856
F 2i 0.219 0.587 0.507
F 2i 0.755 0.415 0.051
F 2i 0.337 0.025 0.158
F 2i 0.273 0.052 0.422
F 2i 0.321 0.338 0.470
F 2i 0.791 0.083 0.414
F 2i 0.205 0.980 0.914
F 2i 0.963 0.847 0.361
Tl has 3 to 8 F at 2.55–3.20 Å (uncounted ones from 3.18); Ga has 6 F at 1.86–1.96 Å; Rh has 3 or 4 F at 2.03–2.31 Å; Tl–Rh contacts of 2.56–2.61 Å; Rh–Rh contacts of 2.49 Å.
By those neighbours, the Tl polyhedra share corners, edges and faces with one another and form sheets; no two Ga share an anion; no two Rh share an anion. All the bonds between cations and anions together form a three-dimensional network.

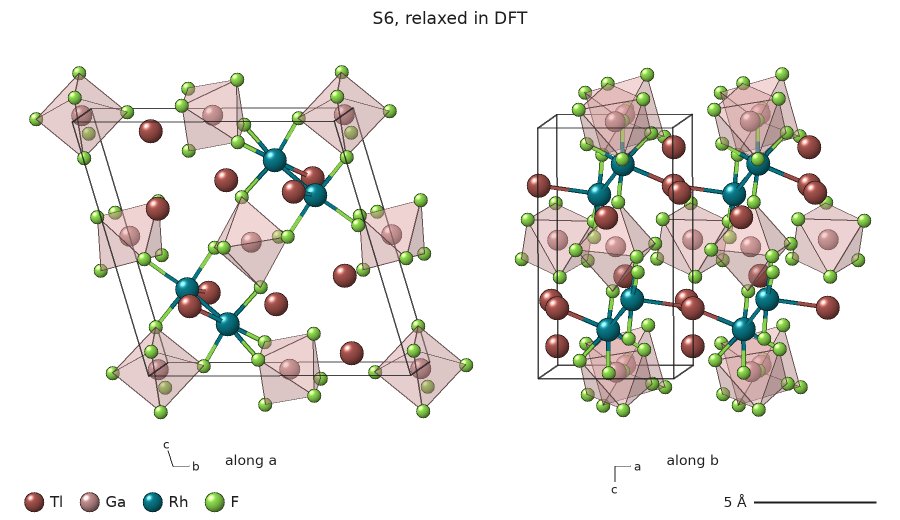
S6, relaxed in DFT, seen along a (left) and along b (right), with its conventional cell outlined. Polyhedra are drawn round Ga, and the bonds of Tl are left out.

Volume 15.82 Å³/atom. Energy +11.7 meV/atom above DFT's lowest, where the learned potential had +10.8 above its own lowest of these.
On the final k-mesh, 4×3×2, the largest force is 0.026 eV/Å.
The gap is 0.85 eV, and the smallest direct one 0.86 eV.
The valence top lies at k = (0.000, 0.000, 0.000) in the calculated cell's axes, and is 92% Rh d and 8% F p. Its inverse masses along x, y and z are 0.02, 0.08 and 0.10 per electron mass.
The conduction bottom lies at k = (0.500, 0.333, 0.500) in the calculated cell's axes, and is 80% Rh d, 8% F p and 4% Tl s. Its inverse masses along x, y and z are 0.31, 0.41 and 0.34 per electron mass.
The relaxation and the bands in r²SCAN+rVV10 took 12465 s on 16 CPU cores (Intel(R) Xeon(R) Processor @ 2.80GHz).
In our DFT code, on that code's own k-mesh, r²SCAN without rVV10 gives a gap of 0.90 eV and the hybrid with 23.3% exact exchange 2.71 eV. That share is 1/ε∞, with ε∞ = 4.29 from r²SCAN's linear response for S1, since this one's own ε∞ wasn't calculated. Adding the shift gives 2.66 eV.
The density of states per eV and atom, smeared by 0.1 eV, against the energy in eV from the valence top. An orbital's share counts only what lies in the atoms' spheres. Energies with no states are left out. Columns: total, F p, Ga s, Rh d, Tl s, Tl p.
-8.0: 0.23 0.14 0.01 0.01 0.00 0.00
-7.8: 0.15 0.10 0.00 0.01 0.00 0.00
-7.6: 0.16 0.10 0.00 0.01 0.00 0.00
-7.4: 0.31 0.19 0.00 0.02 0.01 0.00
-7.2: 0.42 0.24 0.00 0.01 0.03 0.00
-7.0: 0.60 0.33 0.00 0.02 0.06 0.00
-6.8: 0.86 0.50 0.00 0.02 0.06 0.00
-6.6: 0.88 0.51 0.00 0.03 0.07 0.00
-6.4: 0.78 0.47 0.00 0.03 0.05 0.00
-6.2: 0.85 0.54 0.00 0.02 0.04 0.00
-6.0: 0.85 0.55 0.00 0.02 0.04 0.00
-5.8: 0.80 0.53 0.00 0.02 0.03 0.00
-5.6: 0.85 0.59 0.00 0.02 0.03 0.00
-5.4: 0.82 0.58 0.00 0.02 0.02 0.00
-5.2: 1.05 0.76 0.00 0.03 0.02 0.01
-5.0: 1.13 0.83 0.00 0.03 0.02 0.01
-4.8: 1.18 0.88 0.00 0.02 0.02 0.01
-4.6: 1.20 0.91 0.00 0.01 0.02 0.01
-4.4: 1.17 0.90 0.00 0.01 0.02 0.01
-4.2: 1.19 0.94 0.00 0.01 0.01 0.00
-4.0: 0.92 0.73 0.00 0.01 0.01 0.00
-3.8: 0.73 0.56 0.00 0.01 0.03 0.00
-3.6: 0.43 0.27 0.00 0.01 0.05 0.00
-3.4: 0.07 0.04 0.00 0.00 0.02 0.00
-3.2: 0.17 0.08 0.00 0.00 0.05 0.00
-3.0: 0.26 0.12 0.00 0.01 0.09 0.00
-2.8: 0.36 0.13 0.00 0.01 0.16 0.00
-2.6: 0.33 0.11 0.00 0.01 0.15 0.00
-2.4: 0.32 0.08 0.00 0.08 0.10 0.00
-2.2: 0.44 0.06 0.00 0.22 0.05 0.01
-2.0: 0.06 0.01 0.00 0.03 0.00 0.00
-1.8: 0.25 0.03 0.00 0.17 0.00 0.01
-1.6: 0.60 0.07 0.00 0.41 0.01 0.01
-1.4: 0.18 0.02 0.00 0.11 0.00 0.00
-1.2: 0.34 0.03 0.00 0.22 0.00 0.01
-1.0: 0.49 0.04 0.00 0.33 0.00 0.02
-0.8: 0.26 0.02 0.00 0.18 0.00 0.01
-0.6: 0.34 0.03 0.00 0.27 0.00 0.00
-0.4: 0.07 0.00 0.00 0.05 0.00 0.00
-0.2: 0.38 0.02 0.00 0.31 0.00 0.00
0.0: 0.53 0.03 0.00 0.44 0.00 0.00
0.2: 0.03 0.00 0.00 0.03 0.00 0.00
0.8: 0.06 0.01 0.00 0.04 0.00 0.00
1.0: 0.26 0.02 0.00 0.18 0.01 0.00
1.2: 0.12 0.01 0.00 0.08 0.01 0.00
1.4: 0.05 0.01 0.00 0.03 0.00 0.00
1.6: 0.05 0.01 0.00 0.04 0.00 0.00
1.8: 0.28 0.03 0.00 0.21 0.00 0.00
2.0: 0.18 0.02 0.00 0.13 0.00 0.00
2.2: 0.11 0.01 0.00 0.02 0.00 0.02
2.4: 0.21 0.02 0.01 0.03 0.00 0.04
2.6: 0.18 0.01 0.00 0.02 0.00 0.04
2.8: 0.23 0.02 0.00 0.03 0.01 0.05
3.0: 0.19 0.02 0.01 0.03 0.00 0.04
3.2: 0.31 0.03 0.01 0.03 0.01 0.07
3.4: 0.35 0.03 0.01 0.03 0.01 0.08
3.6: 0.30 0.03 0.01 0.02 0.01 0.07
3.8: 0.25 0.02 0.01 0.01 0.01 0.07
4.0: 0.29 0.03 0.01 0.01 0.01 0.08
4.2: 0.30 0.03 0.01 0.01 0.01 0.08
4.4: 0.20 0.02 0.01 0.01 0.01 0.06
4.6: 0.14 0.01 0.01 0.00 0.00 0.04
4.8: 0.17 0.02 0.01 0.00 0.01 0.04
5.0: 0.25 0.02 0.02 0.01 0.01 0.07
5.2: 0.29 0.03 0.03 0.01 0.01 0.08
5.4: 0.26 0.03 0.04 0.01 0.01 0.07
5.6: 0.30 0.03 0.05 0.01 0.01 0.08
5.8: 0.36 0.04 0.08 0.01 0.00 0.10
6.0: 0.31 0.05 0.11 0.01 0.00 0.07
6.2: 0.29 0.05 0.12 0.00 0.00 0.07
6.4: 0.30 0.04 0.11 0.00 0.00 0.08
6.6: 0.40 0.06 0.13 0.01 0.00 0.11
6.8: 0.34 0.04 0.08 0.00 0.00 0.11
7.0: 0.34 0.04 0.08 0.00 0.00 0.12
7.2: 0.31 0.03 0.05 0.01 0.00 0.11
7.4: 0.31 0.03 0.04 0.01 0.01 0.08
7.6: 0.10 0.01 0.01 0.01 0.00 0.02
7.8: 0.02 0.00 0.00 0.00 0.00 0.00
8.0: 0.04 0.00 0.00 0.00 0.00 0.00
8.2: 0.08 0.01 0.00 0.00 0.00 0.01
8.4: 0.16 0.01 0.01 0.00 0.00 0.01
8.6: 0.15 0.01 0.01 0.00 0.00 0.01
8.8: 0.18 0.01 0.01 0.00 0.00 0.01
9.0: 0.10 0.01 0.01 0.00 0.00 0.01
9.2: 0.17 0.01 0.01 0.00 0.00 0.01
9.4: 0.24 0.02 0.02 0.00 0.01 0.01
9.6: 0.30 0.03 0.01 0.00 0.01 0.01
9.8: 0.31 0.03 0.01 0.00 0.01 0.02
10.0: 0.34 0.03 0.01 0.00 0.01 0.02
10.2: 0.37 0.03 0.01 0.01 0.01 0.02

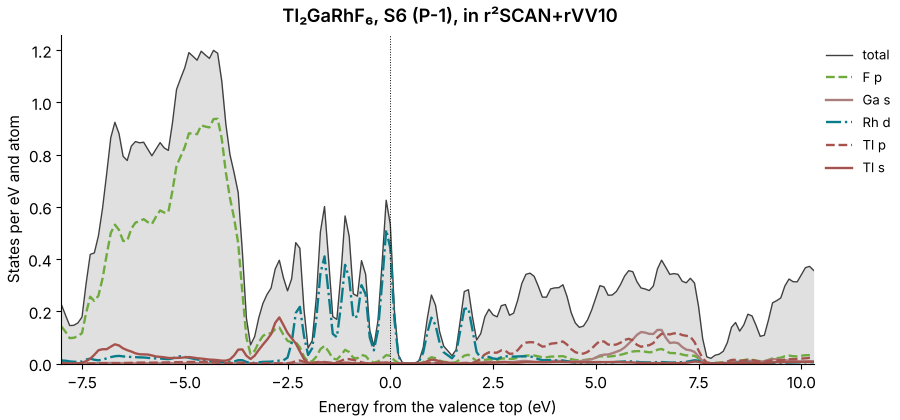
Density of states of S6, smeared by 0.1 eV. The gap on the k-mesh is 0.85 eV. The valence top has most weight on Rh d, and the conduction bottom on Rh d. No bands along a path were calculated for this cell of 40 atoms.

S8, an ordered state, has 40 atoms in the cell that was calculated.
Its relaxation, from the learned potential's structure, with the volume in Å³/atom, the pressure in GPa, the largest force in eV/Å and the energy in meV/atom above the last step's:
15.722 +0.71 0.299 +1.50
15.410 +1.65 0.302 +2.03
15.662 -0.06 0.087 +0.09
15.625 +0.03 0.046 +0.05
15.630 +0.14 0.028 -0.01
15.667 -0.08 0.021 0.00
Relaxed:
P1; a 5.566, b 8.599, c 13.115, α 90.1, β 91.2, γ 93.0
Tl 0.813 0.828 0.419
Tl 0.245 0.016 0.590
Tl 0.723 0.225 0.459
Tl 0.618 0.492 0.754
Tl 0.797 0.113 0.108
Tl 0.729 0.740 0.970
Tl 0.280 0.086 0.917
Tl 0.834 0.479 0.254
Ga 0.225 0.479 0.009
Ga 0.305 0.957 0.257
Ga 0.237 0.498 0.510
Ga 0.729 0.998 0.753
Rh 0.228 0.651 0.760
Rh 0.039 0.382 0.756
Rh 0.425 0.599 0.255
Rh 0.219 0.328 0.261
F 0.228 0.668 0.603
F 0.022 0.365 0.912
F 0.115 0.762 0.260
F 0.508 0.153 0.260
F 0.219 0.658 0.917
F 0.055 0.366 0.602
F 0.586 0.846 0.233
F 0.037 0.081 0.281
F 0.493 0.409 0.947
F 0.947 0.544 0.448
F 0.246 0.976 0.118
F 0.367 0.946 0.397
F 0.422 0.605 0.101
F 0.517 0.429 0.569
F 0.431 0.883 0.767
F 0.015 0.123 0.745
F 0.420 0.614 0.412
F 0.230 0.311 0.105
F 0.905 0.810 0.766
F 0.537 0.176 0.740
F 0.238 0.319 0.418
F 0.952 0.543 0.072
F 0.719 0.975 0.610
F 0.753 0.028 0.895
Tl has 3 to 9 F at 2.52–3.15 Å (uncounted ones from 3.08); Ga has 6 F at 1.84–1.98 Å; Rh has 3 or 4 F at 2.03–2.32 Å; Tl–Rh contacts of 2.55–2.63 Å; Rh–Rh contacts of 2.49–2.55 Å.
By those neighbours, the Tl polyhedra share corners, edges and faces with one another and form a three-dimensional network; no two Ga share an anion; no two Rh share an anion. All the bonds between cations and anions together form a three-dimensional network.

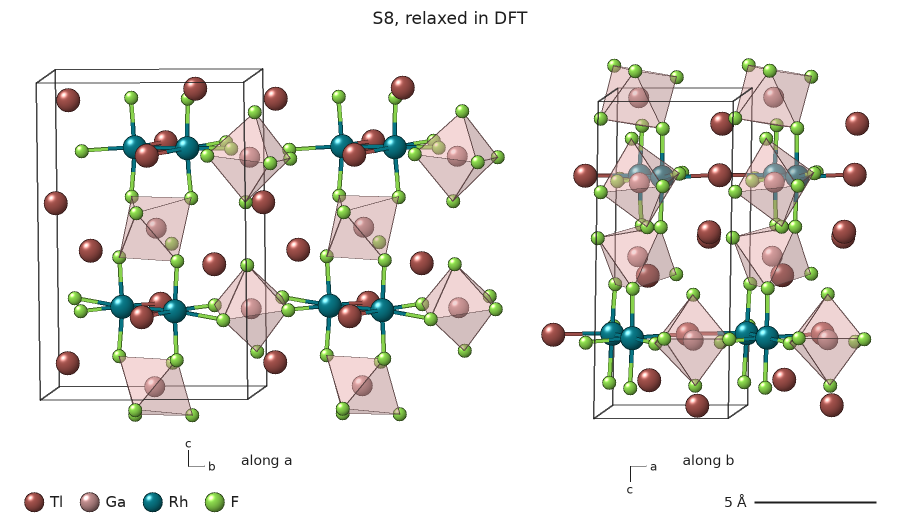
S8, relaxed in DFT, seen along a (left) and along b (right), with its conventional cell outlined. Polyhedra are drawn round Ga, and the bonds of Tl are left out.

Volume 15.67 Å³/atom. Energy +12.9 meV/atom above DFT's lowest, where the learned potential had +12.4 above its own lowest of these.
On the final k-mesh, 4×3×2, the largest force is 0.034 eV/Å.
The gap is 0.70 eV, and the smallest direct one 0.71 eV.
The valence top lies at k = (0.000, 0.333, 0.000) in the calculated cell's axes, and is 92% Rh d and 6% F p. Its inverse masses along x, y and z are 0.00, 0.00 and 0.03 per electron mass.
The conduction bottom lies at k = (0.500, 0.000, 0.000) in the calculated cell's axes, and is 80% Rh d, 7% F p and 6% Tl s. Its inverse masses along x, y and z are 0.40, 0.22 and 0.05 per electron mass.
The relaxation and the bands in r²SCAN+rVV10 took 10515 s on 16 CPU cores (Intel(R) Xeon(R) Processor @ 2.80GHz).
In our DFT code, on that code's own k-mesh, r²SCAN without rVV10 gives a gap of 0.77 eV and the hybrid with 23.3% exact exchange 2.75 eV. That share is 1/ε∞, with ε∞ = 4.29 from r²SCAN's linear response for S1, since this one's own ε∞ wasn't calculated. Adding the shift gives 2.68 eV.
The density of states per eV and atom, smeared by 0.1 eV, against the energy in eV from the valence top. An orbital's share counts only what lies in the atoms' spheres. Energies with no states are left out. Columns: total, F p, Ga s, Rh d, Tl s, Tl p.
-8.0: 0.11 0.07 0.01 0.01 0.00 0.00
-7.8: 0.19 0.12 0.00 0.01 0.00 0.00
-7.6: 0.24 0.15 0.00 0.01 0.01 0.00
-7.4: 0.45 0.28 0.00 0.02 0.02 0.00
-7.2: 0.42 0.22 0.00 0.01 0.05 0.00
-7.0: 0.73 0.40 0.00 0.01 0.07 0.00
-6.8: 0.75 0.43 0.00 0.02 0.06 0.00
-6.6: 0.86 0.52 0.00 0.03 0.05 0.00
-6.4: 0.81 0.50 0.00 0.02 0.04 0.00
-6.2: 0.84 0.54 0.00 0.02 0.04 0.00
-6.0: 0.87 0.57 0.00 0.03 0.03 0.00
-5.8: 0.87 0.59 0.00 0.02 0.02 0.00
-5.6: 0.81 0.57 0.00 0.02 0.02 0.00
-5.4: 0.95 0.68 0.00 0.02 0.02 0.01
-5.2: 1.05 0.77 0.00 0.02 0.02 0.01
-5.0: 1.24 0.93 0.00 0.03 0.02 0.01
-4.8: 1.23 0.94 0.00 0.02 0.01 0.01
-4.6: 1.25 0.97 0.00 0.01 0.01 0.01
-4.4: 1.28 1.01 0.00 0.01 0.01 0.00
-4.2: 1.00 0.80 0.00 0.01 0.01 0.00
-4.0: 0.66 0.52 0.00 0.00 0.01 0.00
-3.8: 0.64 0.47 0.00 0.01 0.04 0.00
-3.6: 0.24 0.14 0.00 0.01 0.04 0.00
-3.4: 0.12 0.06 0.00 0.00 0.03 0.00
-3.2: 0.20 0.09 0.00 0.01 0.06 0.00
-3.0: 0.18 0.08 0.00 0.00 0.07 0.00
-2.8: 0.20 0.07 0.00 0.01 0.09 0.00
-2.6: 0.36 0.12 0.00 0.01 0.16 0.00
-2.4: 0.37 0.12 0.00 0.03 0.16 0.00
-2.2: 0.29 0.04 0.00 0.13 0.05 0.00
-2.0: 0.23 0.02 0.00 0.15 0.01 0.00
-1.8: 0.37 0.04 0.00 0.24 0.01 0.01
-1.6: 0.59 0.06 0.00 0.41 0.01 0.00
-1.4: 0.25 0.02 0.00 0.15 0.00 0.01
-1.2: 0.46 0.04 0.00 0.29 0.00 0.03
-1.0: 0.43 0.04 0.00 0.30 0.00 0.01
-0.8: 0.32 0.03 0.00 0.25 0.00 0.00
-0.6: 0.14 0.01 0.00 0.11 0.00 0.00
-0.4: 0.13 0.01 0.00 0.11 0.00 0.00
-0.2: 0.49 0.02 0.00 0.40 0.00 0.00
0.0: 0.36 0.02 0.00 0.30 0.00 0.00
0.2: 0.03 0.00 0.00 0.02 0.00 0.00
0.6: 0.03 0.00 0.00 0.02 0.00 0.00
0.8: 0.12 0.01 0.00 0.08 0.01 0.00
1.0: 0.13 0.01 0.00 0.09 0.01 0.00
1.2: 0.17 0.02 0.00 0.11 0.01 0.00
1.4: 0.08 0.01 0.00 0.06 0.00 0.00
1.6: 0.21 0.02 0.00 0.16 0.00 0.00
1.8: 0.21 0.02 0.00 0.15 0.00 0.00
2.0: 0.09 0.01 0.00 0.05 0.00 0.01
2.2: 0.15 0.01 0.00 0.02 0.00 0.03
2.4: 0.21 0.02 0.01 0.03 0.00 0.05
2.6: 0.17 0.01 0.01 0.02 0.00 0.04
2.8: 0.22 0.02 0.01 0.03 0.00 0.05
3.0: 0.18 0.02 0.01 0.02 0.00 0.04
3.2: 0.24 0.02 0.01 0.02 0.00 0.05
3.4: 0.31 0.03 0.01 0.02 0.01 0.07
3.6: 0.26 0.02 0.01 0.02 0.01 0.07
3.8: 0.28 0.03 0.01 0.02 0.01 0.07
4.0: 0.30 0.03 0.01 0.01 0.01 0.08
4.2: 0.29 0.03 0.01 0.01 0.01 0.08
4.4: 0.22 0.02 0.01 0.01 0.01 0.06
4.6: 0.21 0.02 0.02 0.01 0.01 0.06
4.8: 0.24 0.02 0.02 0.01 0.01 0.07
5.0: 0.20 0.02 0.03 0.01 0.01 0.05
5.2: 0.26 0.03 0.05 0.01 0.01 0.07
5.4: 0.27 0.03 0.06 0.01 0.01 0.07
5.6: 0.28 0.04 0.08 0.01 0.01 0.07
5.8: 0.32 0.04 0.10 0.01 0.00 0.08
6.0: 0.30 0.04 0.12 0.01 0.00 0.07
6.2: 0.27 0.04 0.12 0.00 0.00 0.06
6.4: 0.25 0.04 0.10 0.00 0.00 0.07
6.6: 0.29 0.04 0.10 0.00 0.00 0.08
6.8: 0.36 0.04 0.10 0.00 0.00 0.12
7.0: 0.35 0.04 0.08 0.00 0.00 0.12
7.2: 0.30 0.03 0.06 0.00 0.00 0.10
7.4: 0.22 0.02 0.03 0.01 0.01 0.06
7.6: 0.13 0.01 0.01 0.01 0.00 0.03
7.8: 0.21 0.02 0.01 0.01 0.00 0.06
8.0: 0.15 0.01 0.01 0.00 0.00 0.04
8.2: 0.09 0.01 0.00 0.00 0.00 0.01
8.4: 0.14 0.01 0.01 0.00 0.00 0.01
8.6: 0.20 0.02 0.02 0.00 0.00 0.02
8.8: 0.16 0.01 0.01 0.00 0.00 0.01
9.0: 0.23 0.02 0.02 0.00 0.00 0.02
9.2: 0.24 0.02 0.02 0.00 0.00 0.02
9.4: 0.23 0.02 0.02 0.00 0.00 0.02
9.6: 0.29 0.03 0.03 0.00 0.00 0.02
9.8: 0.27 0.02 0.02 0.00 0.00 0.02
10.0: 0.35 0.03 0.03 0.01 0.00 0.02
10.2: 0.27 0.03 0.02 0.00 0.00 0.02

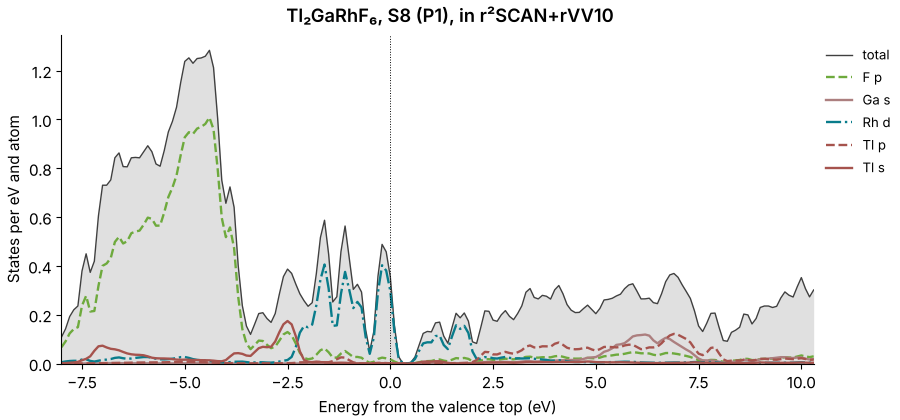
Density of states of S8, smeared by 0.1 eV. The gap on the k-mesh is 0.70 eV. The valence top has most weight on Rh d, and the conduction bottom on Rh d. No bands along a path were calculated for this cell of 40 atoms.

S880, an ordered state, has 10 atoms in the cell that was calculated.
Relaxed:
R-3; a 5.993, b 5.993, c 14.670, α 90.0, β 90.0, γ 120.0
Tl 6c 0.333 0.667 0.917
Ga 3b 0.333 0.667 0.167
Rh 3a 0.000 0.000 0.000
F 18f 0.183 0.814 0.092
Tl has 12 F at 3.00–3.01 Å; Ga has 6 F at 1.90 Å; Rh has 6 F at 2.34 Å.
By those neighbours, the Tl polyhedra share corners and faces with one another and form a three-dimensional network; no two Ga share an anion; no two Rh share an anion. All the bonds between cations and anions together form a three-dimensional network.
Volume 15.21 Å³/atom. Energy +34.3 meV/atom above DFT's lowest, where the learned potential had +57.8 above its own lowest of these.
On the final k-mesh, 6×5×5, the largest force is 0.008 eV/Å.
The gap is 1.34 eV, and direct to within rounding.
The valence top lies at F in the down spin, and is 96% Rh d. Its inverse masses along x, y and z are 0.13, 0.12 and 0.12 per electron mass.
The conduction bottom lies at F in the down spin, and is 40% Rh d, 24% Tl p, 17% Ga s, 11% F s and 4% F p. Its inverse masses along x, y and z are 2.19, 1.67 and 1.93 per electron mass.
The net moment's size is 2.00 μB for the 10 atoms, with Rh 1.72 in the atoms' spheres.
The relaxation and the bands in r²SCAN+rVV10 took 1367 s on 16 CPU cores (Intel(R) Xeon(R) Processor).

S9, an ordered state, has 40 atoms in the cell that was calculated.
Its relaxation, from the learned potential's structure, with the volume in Å³/atom, the pressure in GPa, the largest force in eV/Å and the energy in meV/atom above the last step's:
15.681 +0.77 0.306 +1.41
15.370 +1.81 0.308 +2.19
15.646 0.00 0.075 +0.02
15.644 +0.01 0.022 0.00
Relaxed:
P1; a 5.533, b 8.661, c 13.082, α 90.0, β 90.0, γ 93.5
Tl 0.168 0.169 0.679
Tl 0.783 0.930 0.842
Tl 0.283 0.778 0.695
Tl 0.367 0.498 0.000
Tl 0.167 0.168 0.323
Tl 0.283 0.778 0.307
Tl 0.783 0.930 0.159
Tl 0.162 0.517 0.500
Ga 0.760 0.501 0.248
Ga 0.674 0.025 0.501
Ga 0.761 0.501 0.752
Ga 0.308 0.034 0.001
Rh 0.763 0.351 0.000
Rh 0.951 0.621 0.001
Rh 0.568 0.393 0.500
Rh 0.776 0.664 0.500
F 0.769 0.333 0.843
F 0.955 0.631 0.157
F 0.875 0.220 0.501
F 0.475 0.828 0.501
F 0.768 0.333 0.157
F 0.955 0.632 0.844
F 0.395 0.149 0.501
F 0.950 0.908 0.501
F 0.486 0.578 0.193
F 0.048 0.450 0.690
F 0.652 0.025 0.359
F 0.652 0.025 0.643
F 0.571 0.379 0.344
F 0.486 0.578 0.808
F 0.634 0.098 0.001
F 0.078 0.872 0.001
F 0.571 0.379 0.656
F 0.762 0.675 0.344
F 0.126 0.202 0.001
F 0.613 0.765 0.001
F 0.762 0.676 0.657
F 0.047 0.450 0.311
F 0.330 0.006 0.860
F 0.330 0.006 0.142
Tl has 4 to 8 F at 2.57–3.11 Å; Ga has 5 or 6 F at 1.82–1.97 Å; Rh has 4 F at 2.04–2.45 Å; Tl–Rh contacts of 2.55–2.60 Å; Rh–Rh contacts of 2.50–2.55 Å.
By those neighbours, the Tl polyhedra share corners, edges and faces with one another and form a three-dimensional network; no two Ga share an anion; no two Rh share an anion. All the bonds between cations and anions together form a three-dimensional network.

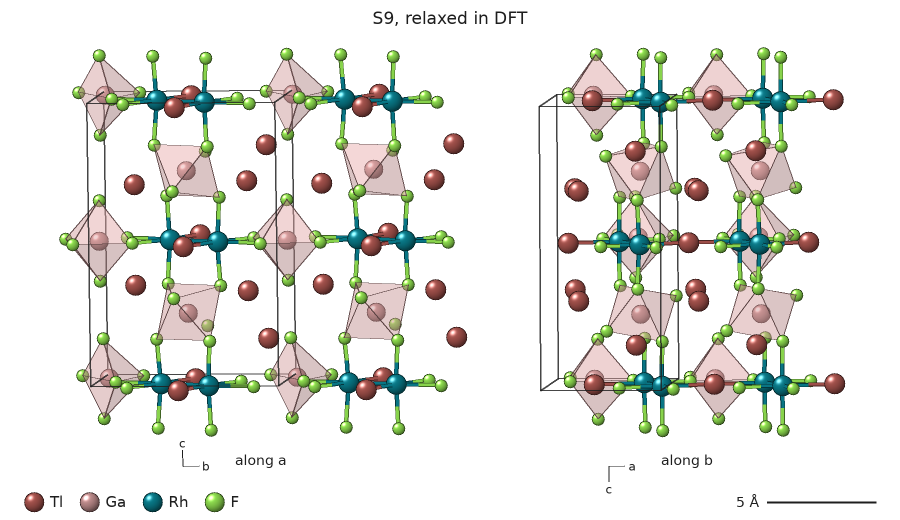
S9, relaxed in DFT, seen along a (left) and along b (right), with its conventional cell outlined. Polyhedra are drawn round Ga, and the bonds of Tl are left out.

Volume 15.64 Å³/atom. Energy +15.1 meV/atom above DFT's lowest, where the learned potential had +13.5 above its own lowest of these.
On the final k-mesh, 4×3×2, the largest force is 0.028 eV/Å.
The gap is 0.65 eV, and the smallest direct one 0.68 eV.
The valence top lies at k = (0.000, 0.333, 0.500) in the calculated cell's axes, and is 96% Rh d. Its inverse masses along x, y and z are 0.14, 0.05 and 0.01 per electron mass.
The conduction bottom lies at k = (0.500, 0.000, 0.000) in the calculated cell's axes, and is 80% Rh d, 8% F p and 4% Tl s. Its inverse masses along x, y and z are 0.79, 0.97 and 0.20 per electron mass.
The relaxation and the bands in r²SCAN+rVV10 took 4432 s on 16 CPU cores (AMD EPYC).
In our DFT code, on that code's own k-mesh, r²SCAN without rVV10 gives a gap of 0.74 eV and the hybrid with 23.3% exact exchange 2.70 eV. That share is 1/ε∞, with ε∞ = 4.29 from r²SCAN's linear response for S1, since this one's own ε∞ wasn't calculated. Adding the shift gives 2.60 eV.
The density of states per eV and atom, smeared by 0.1 eV, against the energy in eV from the valence top. An orbital's share counts only what lies in the atoms' spheres. Energies with no states are left out. Columns: total, F p, Ga s, Rh d, Tl s, Tl p.
-8.0: 0.21 0.14 0.00 0.01 0.00 0.00
-7.8: 0.28 0.17 0.00 0.01 0.02 0.00
-7.6: 0.55 0.32 0.00 0.02 0.04 0.00
-7.4: 0.67 0.36 0.00 0.01 0.07 0.00
-7.2: 0.67 0.38 0.00 0.01 0.06 0.00
-7.0: 0.68 0.42 0.00 0.02 0.04 0.00
-6.8: 0.84 0.53 0.00 0.02 0.04 0.00
-6.6: 0.75 0.47 0.00 0.02 0.04 0.00
-6.4: 0.81 0.51 0.00 0.02 0.04 0.00
-6.2: 0.92 0.60 0.00 0.03 0.04 0.00
-6.0: 0.86 0.59 0.00 0.02 0.03 0.00
-5.8: 0.93 0.66 0.00 0.02 0.02 0.00
-5.6: 1.05 0.77 0.00 0.02 0.02 0.01
-5.4: 1.08 0.80 0.00 0.02 0.01 0.01
-5.2: 1.36 1.03 0.00 0.02 0.01 0.01
-5.0: 1.31 1.02 0.00 0.02 0.01 0.01
-4.8: 1.28 1.00 0.00 0.01 0.02 0.01
-4.6: 1.11 0.87 0.00 0.01 0.01 0.00
-4.4: 0.66 0.52 0.00 0.01 0.01 0.00
-4.2: 0.76 0.57 0.00 0.01 0.03 0.00
-4.0: 0.41 0.30 0.00 0.01 0.03 0.00
-3.8: 0.14 0.07 0.00 0.00 0.03 0.00
-3.6: 0.17 0.09 0.00 0.00 0.05 0.00
-3.4: 0.25 0.12 0.00 0.01 0.08 0.00
-3.2: 0.16 0.07 0.00 0.01 0.05 0.00
-3.0: 0.29 0.09 0.00 0.01 0.13 0.00
-2.8: 0.32 0.10 0.00 0.01 0.14 0.00
-2.6: 0.34 0.10 0.00 0.03 0.15 0.00
-2.4: 0.16 0.02 0.00 0.07 0.03 0.00
-2.2: 0.11 0.01 0.00 0.07 0.00 0.00
-2.0: 0.36 0.04 0.00 0.23 0.00 0.01
-1.8: 0.56 0.05 0.00 0.37 0.00 0.01
-1.6: 0.49 0.04 0.00 0.33 0.00 0.02
-1.4: 0.32 0.03 0.00 0.22 0.00 0.01
-1.2: 0.27 0.02 0.00 0.19 0.00 0.01
-1.0: 0.42 0.04 0.00 0.29 0.00 0.02
-0.8: 0.18 0.01 0.00 0.13 0.00 0.00
-0.6: 0.44 0.03 0.00 0.36 0.00 0.00
-0.4: 0.22 0.01 0.00 0.18 0.00 0.00
-0.2: 0.14 0.01 0.00 0.12 0.00 0.00
0.0: 0.34 0.01 0.00 0.29 0.00 0.00
0.2: 0.03 0.00 0.00 0.02 0.00 0.00
0.6: 0.02 0.00 0.00 0.02 0.00 0.00
0.8: 0.14 0.01 0.00 0.09 0.01 0.00
1.0: 0.13 0.01 0.00 0.09 0.01 0.00
1.2: 0.18 0.02 0.00 0.12 0.01 0.00
1.4: 0.25 0.03 0.00 0.19 0.00 0.00
1.6: 0.10 0.01 0.00 0.07 0.00 0.00
1.8: 0.21 0.02 0.00 0.13 0.00 0.01
2.0: 0.19 0.02 0.01 0.04 0.00 0.04
2.2: 0.18 0.02 0.01 0.02 0.00 0.04
2.4: 0.24 0.02 0.01 0.02 0.01 0.06
2.6: 0.12 0.01 0.00 0.01 0.00 0.03
2.8: 0.23 0.02 0.01 0.02 0.00 0.06
3.0: 0.36 0.04 0.01 0.03 0.01 0.09
3.2: 0.20 0.02 0.01 0.02 0.01 0.04
3.4: 0.26 0.03 0.02 0.02 0.01 0.06
3.6: 0.32 0.03 0.02 0.02 0.01 0.07
3.8: 0.26 0.03 0.02 0.01 0.01 0.06
4.0: 0.24 0.02 0.01 0.01 0.01 0.06
4.2: 0.26 0.03 0.01 0.01 0.01 0.07
4.4: 0.24 0.03 0.02 0.01 0.01 0.06
4.6: 0.23 0.03 0.03 0.01 0.01 0.06
4.8: 0.28 0.03 0.03 0.01 0.01 0.08
5.0: 0.24 0.03 0.03 0.01 0.01 0.07
5.2: 0.23 0.03 0.05 0.01 0.01 0.06
5.4: 0.30 0.04 0.10 0.01 0.01 0.06
5.6: 0.36 0.06 0.17 0.01 0.00 0.07
5.8: 0.31 0.05 0.14 0.01 0.00 0.06
6.0: 0.22 0.03 0.07 0.00 0.00 0.05
6.2: 0.27 0.03 0.06 0.00 0.00 0.08
6.4: 0.29 0.03 0.07 0.00 0.00 0.09
6.6: 0.38 0.04 0.07 0.00 0.00 0.13
6.8: 0.26 0.03 0.04 0.00 0.00 0.09
7.0: 0.17 0.01 0.02 0.00 0.00 0.06
7.2: 0.19 0.01 0.02 0.00 0.00 0.06
7.4: 0.19 0.01 0.01 0.01 0.00 0.05
7.6: 0.19 0.01 0.01 0.00 0.00 0.05
7.8: 0.22 0.02 0.01 0.00 0.00 0.06
8.0: 0.18 0.02 0.01 0.00 0.00 0.03
8.2: 0.19 0.02 0.01 0.00 0.00 0.02
8.4: 0.28 0.03 0.02 0.00 0.00 0.02
8.6: 0.16 0.01 0.01 0.00 0.00 0.01
8.8: 0.16 0.01 0.01 0.00 0.00 0.01
9.0: 0.32 0.03 0.03 0.00 0.00 0.02
9.2: 0.23 0.02 0.02 0.00 0.00 0.02
9.4: 0.27 0.03 0.02 0.00 0.00 0.02
9.6: 0.28 0.03 0.03 0.00 0.00 0.02
9.8: 0.32 0.03 0.04 0.00 0.00 0.02
10.0: 0.33 0.03 0.03 0.00 0.00 0.02

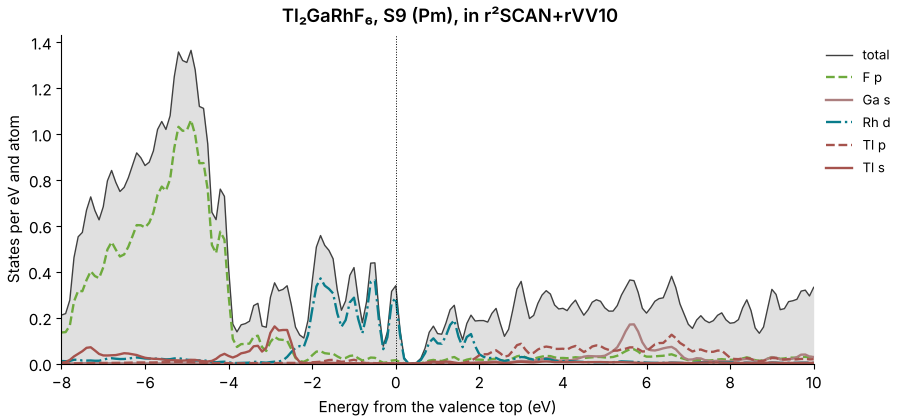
Density of states of S9, smeared by 0.1 eV. The gap on the k-mesh is 0.65 eV. The valence top has most weight on Rh d, and the conduction bottom on Rh d. No bands along a path were calculated for this cell of 40 atoms.
